# The electronic structure of Mn3Sn2SO9, state by state

The nominal charges in Mn3Sn2SO9 are Mn +4, Sn +4, S -2 and O -2. A search with a learned interatomic potential found its low states, of which a few were chosen to stand for the rest. The states were relaxed in DFT (VASP 6.6.1, r²SCAN+rVV10, PAW, a cutoff of 600 eV, no spin-orbit coupling and no U), keeping their symmetry. They were picked by the potential's energies, as the lowest states of the close polymorphs and of some unlike ones, so some low states are left out. The relaxations used a coarser k-mesh than the final energies and bands. Spins started parallel, so other magnetic orders weren't tried here. A structure is given by its space group, its conventional cell in Å and degrees, and one atom of each site, with its Wyckoff position and fractional coordinates. Wave vectors and meshes refer to the primitive cell that was calculated, which isn't always the one printed. An atom's neighbours are those within 1.2 times the distance of its nearest, with each distance scaled by the two atoms' covalent radii, and any within the sum of those radii.

S1, an ordered state, has 30 atoms in the cell that was calculated.
Its relaxation, from the learned potential's structure, with the volume in Å³/atom, the pressure in GPa, the largest force in eV/Å and the energy in meV/atom above the last step's:
12.324 +1.61 0.411 +1.47
12.366 +0.08 0.021 0.00
Relaxed:
C2; a 16.096, b 5.346, c 8.696, α 90.0, β 97.5, γ 90.0
Mn 4c 0.743 0.523 0.379
Mn 4c 0.592 0.151 0.975
Mn 4c 0.593 0.608 0.573
Sn 4c 0.932 0.132 0.821
Sn 4c 0.921 0.630 0.635
S 4c 0.802 0.151 0.105
O 4c 0.644 0.793 0.370
O 4c 0.510 0.458 0.346
O 4c 0.985 0.476 0.837
O 4c 0.829 0.791 0.481
O 2b 0.000 0.455 0.500
O 2a 0.000 0.952 0.000
O 4c 0.674 0.812 0.746
O 4c 0.656 0.405 0.851
O 4c 0.643 0.329 0.201
O 4c 0.644 0.784 0.011
Mn has 5 or 6 O at 2.04–2.41 Å; Sn has 6 O at 2.02–2.19 Å; S–O contacts of 1.51–1.59 Å.
By those neighbours, the Mn polyhedra share corners, edges and faces with one another and form a three-dimensional network; the Sn polyhedra share corners and edges with one another and form sheets. All the bonds between cations and anions together form isolated groups and a three-dimensional network.

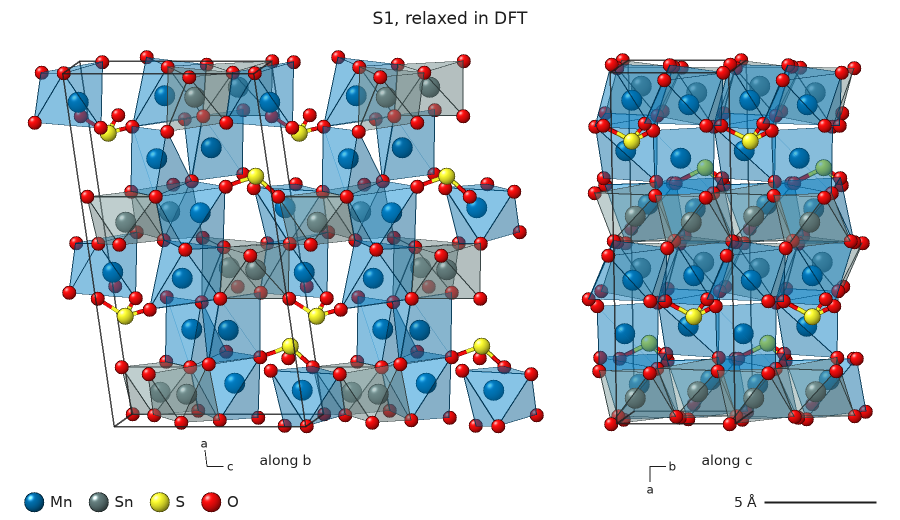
S1, relaxed in DFT, seen along b (left) and along c (right), with its conventional cell outlined. Polyhedra are drawn round Mn and Sn.

Volume 12.37 Å³/atom. Energy 0.0 meV/atom above DFT's lowest, where the learned potential had 0.0 above its own lowest of these.
On the final k-mesh, 5×3×3, the largest force is 0.022 eV/Å.
The gap is 1.52 eV, and the smallest direct one 1.59 eV.
The valence top lies at Y_2 in the up spin, and is 63% Mn d and 33% O p. Its inverse masses along x, y and z are 0.29, 0.15 and 0.27 per electron mass.
The conduction bottom lies at Γ in the up spin, and is 29% O p, 25% O s, 23% Sn s, 9% Mn d and 8% Mn s. Its inverse masses along x, y and z are 1.01, 2.13 and 1.72 per electron mass.
The net moment's size is 30.00 μB for the 30 atoms, with O 0.03 to 0.11 and Mn 4.40 to 4.42 in the atoms' spheres.
The relaxation and the bands in r²SCAN+rVV10 took 6944 s on 16 CPU cores (Intel(R) Xeon(R) Processor @ 2.80GHz).
The bands nearest the valence top, in eV from it, for the up spin:
Γ: -0.70 -0.57 -0.50 -0.49 -0.36 -0.34 -0.11 -0.05 1.54 3.19 3.86 4.08 4.44 4.46 4.70 5.13
C: -0.71 -0.63 -0.56 -0.50 -0.40 -0.34 -0.09 -0.09 3.29 3.55 3.60 4.29 4.30 4.42 4.92 5.12
C_2: -0.71 -0.63 -0.56 -0.50 -0.40 -0.34 -0.09 -0.09 3.29 3.55 3.60 4.29 4.30 4.42 4.92 5.12
Y_2: -0.68 -0.54 -0.51 -0.38 -0.31 -0.28 -0.16 0.02 1.91 2.72 3.81 4.10 4.26 4.67 4.73 4.99
M_2: -0.71 -0.58 -0.56 -0.48 -0.39 -0.22 -0.08 -0.05 2.41 2.74 3.62 4.22 4.40 4.63 4.72 4.89
D: -0.71 -0.56 -0.51 -0.48 -0.39 -0.34 -0.15 -0.02 3.46 3.65 3.85 4.14 4.28 4.47 5.00 5.05
D_2: -0.71 -0.56 -0.51 -0.48 -0.39 -0.34 -0.15 -0.02 3.46 3.65 3.85 4.14 4.28 4.47 5.00 5.05
A: -0.72 -0.69 -0.49 -0.42 -0.33 -0.32 -0.10 -0.07 2.03 2.84 3.71 4.46 4.54 4.78 4.83 5.04
L_2: -0.70 -0.57 -0.53 -0.47 -0.41 -0.32 -0.10 -0.03 3.45 3.67 3.82 4.21 4.29 4.42 4.94 5.07
V_2: -0.70 -0.64 -0.57 -0.44 -0.40 -0.34 -0.19 -0.04 3.31 3.43 3.78 4.21 4.37 4.41 4.95 5.13
0.2 of the way from Γ to C: -0.67 -0.59 -0.50 -0.46 -0.37 -0.33 -0.11 -0.06 1.68 3.25 3.88 4.08 4.45 4.49 4.72 5.18
0.4 of the way from Γ to C: -0.67 -0.61 -0.47 -0.44 -0.37 -0.31 -0.11 -0.09 2.06 3.40 3.94 4.05 4.39 4.60 4.86 5.25
0.6 of the way from Γ to C: -0.68 -0.64 -0.49 -0.45 -0.36 -0.32 -0.12 -0.11 2.56 3.56 3.93 4.04 4.35 4.62 5.00 5.17
0.8 of the way from Γ to C: -0.69 -0.66 -0.51 -0.49 -0.37 -0.33 -0.11 -0.11 3.07 3.64 3.73 4.20 4.32 4.50 4.99 5.14
0.2 of the way from C_2 to Y_2: -0.72 -0.64 -0.55 -0.52 -0.40 -0.34 -0.09 -0.06 3.01 3.45 3.63 4.24 4.29 4.53 4.89 5.08
0.4 of the way from C_2 to Y_2: -0.72 -0.63 -0.55 -0.50 -0.37 -0.32 -0.11 -0.03 2.63 3.21 3.69 4.21 4.26 4.61 4.83 5.05
0.6 of the way from C_2 to Y_2: -0.70 -0.57 -0.56 -0.45 -0.34 -0.29 -0.13 0.00 2.27 2.97 3.73 4.20 4.23 4.67 4.75 5.02
0.8 of the way from C_2 to Y_2: -0.68 -0.55 -0.53 -0.40 -0.32 -0.28 -0.15 0.01 2.01 2.79 3.78 4.14 4.25 4.69 4.71 5.00
0.2 of the way from Y_2 to Γ: -0.68 -0.56 -0.50 -0.38 -0.33 -0.28 -0.15 0.01 1.86 2.79 3.80 4.12 4.25 4.62 4.81 4.98
0.4 of the way from Y_2 to Γ: -0.68 -0.58 -0.50 -0.39 -0.36 -0.28 -0.13 -0.01 1.75 2.93 3.79 4.14 4.23 4.58 4.91 4.96
0.6 of the way from Y_2 to Γ: -0.68 -0.59 -0.50 -0.42 -0.38 -0.30 -0.11 -0.03 1.64 3.07 3.80 4.14 4.26 4.56 4.84 5.07
0.8 of the way from Y_2 to Γ: -0.69 -0.58 -0.50 -0.46 -0.37 -0.32 -0.11 -0.05 1.57 3.16 3.83 4.10 4.35 4.52 4.75 5.12
0.2 of the way from Γ to M_2: -0.70 -0.57 -0.52 -0.47 -0.37 -0.32 -0.11 -0.04 1.59 3.21 3.81 4.09 4.36 4.52 4.79 5.08
0.4 of the way from Γ to M_2: -0.71 -0.58 -0.52 -0.44 -0.38 -0.30 -0.11 -0.04 1.73 3.23 3.70 4.12 4.31 4.56 4.92 5.03
0.6 of the way from Γ to M_2: -0.72 -0.58 -0.53 -0.43 -0.40 -0.27 -0.10 -0.04 1.95 3.15 3.63 4.14 4.33 4.58 4.86 5.03
0.8 of the way from Γ to M_2: -0.71 -0.58 -0.55 -0.46 -0.40 -0.24 -0.09 -0.05 2.22 2.93 3.62 4.19 4.38 4.58 4.78 4.97
0.2 of the way from M_2 to D: -0.70 -0.57 -0.55 -0.47 -0.39 -0.24 -0.08 -0.06 2.48 2.81 3.65 4.25 4.33 4.64 4.73 4.96
0.4 of the way from M_2 to D: -0.68 -0.56 -0.56 -0.47 -0.38 -0.27 -0.10 -0.09 2.67 3.00 3.73 4.20 4.34 4.64 4.78 5.06
0.6 of the way from M_2 to D: -0.68 -0.57 -0.54 -0.47 -0.37 -0.29 -0.15 -0.07 2.94 3.27 3.83 4.05 4.44 4.58 4.87 5.09
0.8 of the way from M_2 to D: -0.70 -0.54 -0.53 -0.47 -0.38 -0.31 -0.18 -0.04 3.23 3.55 3.91 3.97 4.43 4.50 4.99 5.06
0.2 of the way from D_2 to A: -0.69 -0.55 -0.51 -0.51 -0.39 -0.35 -0.10 0.00 3.33 3.57 3.90 4.21 4.25 4.46 4.97 5.12
0.4 of the way from D_2 to A: -0.67 -0.59 -0.53 -0.47 -0.37 -0.35 -0.07 0.00 2.88 3.43 3.86 4.22 4.32 4.58 5.05 5.21
0.6 of the way from D_2 to A: -0.66 -0.65 -0.52 -0.42 -0.35 -0.35 -0.06 -0.03 2.45 3.14 3.79 4.36 4.39 4.65 5.04 5.21
0.8 of the way from D_2 to A: -0.71 -0.68 -0.45 -0.45 -0.34 -0.33 -0.07 -0.07 2.14 2.92 3.73 4.44 4.49 4.71 4.88 5.12
0.2 of the way from A to Γ: -0.71 -0.69 -0.48 -0.42 -0.34 -0.32 -0.10 -0.07 1.96 2.91 3.69 4.44 4.53 4.69 4.87 5.04
0.4 of the way from A to Γ: -0.71 -0.67 -0.49 -0.43 -0.34 -0.32 -0.11 -0.06 1.82 3.05 3.66 4.39 4.51 4.58 4.84 5.05
0.6 of the way from A to Γ: -0.71 -0.62 -0.50 -0.45 -0.35 -0.33 -0.11 -0.05 1.68 3.16 3.68 4.29 4.48 4.51 4.77 5.07
0.8 of the way from A to Γ: -0.70 -0.58 -0.51 -0.47 -0.36 -0.34 -0.11 -0.05 1.58 3.19 3.78 4.16 4.45 4.48 4.72 5.11
0.2 of the way from L_2 to Γ: -0.69 -0.58 -0.50 -0.48 -0.40 -0.32 -0.09 -0.05 3.16 3.66 3.85 4.16 4.34 4.48 4.95 5.13
0.4 of the way from L_2 to Γ: -0.67 -0.60 -0.53 -0.44 -0.37 -0.32 -0.09 -0.07 2.62 3.60 3.75 4.24 4.30 4.61 4.99 5.11
0.6 of the way from L_2 to Γ: -0.67 -0.60 -0.54 -0.40 -0.38 -0.31 -0.12 -0.06 2.08 3.42 3.74 4.23 4.38 4.57 4.89 5.20
0.8 of the way from L_2 to Γ: -0.68 -0.58 -0.52 -0.45 -0.37 -0.33 -0.11 -0.06 1.69 3.26 3.81 4.14 4.44 4.49 4.76 5.15
0.2 of the way from Γ to V_2: -0.68 -0.59 -0.50 -0.46 -0.37 -0.33 -0.11 -0.06 1.66 3.23 3.87 4.09 4.43 4.50 4.73 5.17
0.4 of the way from Γ to V_2: -0.68 -0.59 -0.49 -0.45 -0.37 -0.31 -0.10 -0.09 1.99 3.35 3.90 4.07 4.40 4.53 4.87 5.21
0.6 of the way from Γ to V_2: -0.68 -0.61 -0.51 -0.45 -0.36 -0.32 -0.13 -0.08 2.46 3.48 3.91 4.05 4.38 4.56 4.97 5.14
0.8 of the way from Γ to V_2: -0.68 -0.63 -0.55 -0.44 -0.38 -0.34 -0.17 -0.05 2.96 3.54 3.83 4.13 4.37 4.50 4.97 5.13
The bands nearest the valence top, in eV from it, for the down spin:
Γ: -2.73 -2.69 -2.62 -2.54 -2.43 -2.42 -2.09 -1.96 1.66 2.77 3.21 3.25 3.26 3.36 3.36 3.44
C: -2.81 -2.79 -2.64 -2.62 -2.50 -2.36 -2.00 -1.88 2.67 2.77 2.94 3.08 3.14 3.23 3.30 3.36
C_2: -2.81 -2.79 -2.64 -2.62 -2.50 -2.36 -2.00 -1.88 2.67 2.77 2.94 3.08 3.14 3.23 3.30 3.36
Y_2: -2.83 -2.79 -2.69 -2.48 -2.45 -2.37 -2.12 -1.76 1.94 2.79 2.85 3.03 3.32 3.34 3.35 3.49
M_2: -2.85 -2.85 -2.66 -2.57 -2.53 -2.50 -2.10 -1.78 2.44 2.67 3.00 3.06 3.27 3.33 3.39 3.46
D: -2.86 -2.83 -2.68 -2.64 -2.56 -2.49 -1.92 -1.92 2.77 2.86 3.01 3.16 3.18 3.20 3.30 3.34
D_2: -2.86 -2.83 -2.68 -2.64 -2.56 -2.49 -1.92 -1.92 2.77 2.86 3.01 3.16 3.18 3.20 3.30 3.34
A: -2.78 -2.77 -2.71 -2.68 -2.54 -2.46 -2.05 -1.86 2.15 2.70 3.09 3.24 3.27 3.40 3.43 3.45
L_2: -2.87 -2.83 -2.69 -2.66 -2.58 -2.46 -1.94 -1.91 2.79 2.84 3.05 3.12 3.16 3.21 3.25 3.36
V_2: -2.78 -2.77 -2.65 -2.60 -2.50 -2.37 -1.96 -1.91 2.73 2.78 2.90 3.06 3.14 3.22 3.27 3.38
0.2 of the way from Γ to C: -2.72 -2.70 -2.63 -2.53 -2.45 -2.42 -2.06 -1.95 1.80 2.78 3.13 3.22 3.25 3.34 3.37 3.42
0.4 of the way from Γ to C: -2.75 -2.72 -2.68 -2.48 -2.48 -2.43 -2.01 -1.93 2.15 2.79 3.01 3.15 3.22 3.26 3.33 3.41
0.6 of the way from Γ to C: -2.78 -2.76 -2.67 -2.53 -2.46 -2.43 -1.98 -1.91 2.54 2.80 2.90 3.12 3.17 3.18 3.28 3.41
0.8 of the way from Γ to C: -2.80 -2.78 -2.65 -2.58 -2.49 -2.39 -1.98 -1.90 2.78 2.79 2.83 3.08 3.14 3.19 3.24 3.38
0.2 of the way from C_2 to Y_2: -2.78 -2.77 -2.64 -2.62 -2.51 -2.35 -2.04 -1.85 2.56 2.76 2.95 3.13 3.15 3.21 3.36 3.38
0.4 of the way from C_2 to Y_2: -2.75 -2.73 -2.66 -2.59 -2.49 -2.36 -2.07 -1.81 2.40 2.77 2.93 3.10 3.19 3.23 3.38 3.41
0.6 of the way from C_2 to Y_2: -2.75 -2.73 -2.69 -2.54 -2.47 -2.37 -2.10 -1.78 2.19 2.78 2.90 3.05 3.26 3.27 3.37 3.46
0.8 of the way from C_2 to Y_2: -2.79 -2.78 -2.69 -2.50 -2.46 -2.37 -2.11 -1.77 2.02 2.79 2.86 3.03 3.31 3.31 3.36 3.49
0.2 of the way from Y_2 to Γ: -2.82 -2.79 -2.69 -2.49 -2.45 -2.37 -2.11 -1.78 1.91 2.73 2.94 3.05 3.31 3.35 3.35 3.49
0.4 of the way from Y_2 to Γ: -2.81 -2.79 -2.67 -2.51 -2.46 -2.37 -2.09 -1.82 1.84 2.71 3.03 3.13 3.29 3.35 3.36 3.48
0.6 of the way from Y_2 to Γ: -2.83 -2.75 -2.64 -2.53 -2.46 -2.38 -2.08 -1.89 1.75 2.73 3.09 3.23 3.27 3.36 3.37 3.47
0.8 of the way from Y_2 to Γ: -2.76 -2.71 -2.62 -2.54 -2.45 -2.40 -2.08 -1.94 1.69 2.76 3.16 3.25 3.29 3.36 3.37 3.43
0.2 of the way from Γ to M_2: -2.77 -2.72 -2.61 -2.55 -2.44 -2.44 -2.04 -1.97 1.71 2.79 3.17 3.22 3.31 3.35 3.37 3.44
0.4 of the way from Γ to M_2: -2.84 -2.78 -2.60 -2.54 -2.47 -2.46 -2.04 -1.92 1.84 2.83 3.09 3.21 3.27 3.35 3.40 3.46
0.6 of the way from Γ to M_2: -2.86 -2.83 -2.60 -2.54 -2.51 -2.49 -2.08 -1.84 2.04 2.88 3.01 3.17 3.24 3.35 3.40 3.46
0.8 of the way from Γ to M_2: -2.86 -2.85 -2.62 -2.57 -2.52 -2.50 -2.10 -1.79 2.28 2.80 2.98 3.09 3.26 3.34 3.39 3.46
0.2 of the way from M_2 to D: -2.85 -2.83 -2.64 -2.56 -2.55 -2.51 -2.09 -1.79 2.49 2.67 3.03 3.05 3.28 3.30 3.38 3.45
0.4 of the way from M_2 to D: -2.83 -2.77 -2.62 -2.58 -2.56 -2.54 -2.06 -1.81 2.62 2.69 3.04 3.09 3.23 3.28 3.37 3.44
0.6 of the way from M_2 to D: -2.81 -2.74 -2.65 -2.62 -2.57 -2.53 -2.02 -1.84 2.71 2.77 3.05 3.12 3.19 3.25 3.37 3.39
0.8 of the way from M_2 to D: -2.81 -2.78 -2.67 -2.65 -2.56 -2.51 -1.97 -1.88 2.73 2.84 3.08 3.11 3.20 3.21 3.31 3.37
0.2 of the way from D_2 to A: -2.87 -2.85 -2.68 -2.66 -2.57 -2.47 -1.97 -1.88 2.81 2.88 2.94 3.12 3.17 3.26 3.31 3.32
0.4 of the way from D_2 to A: -2.83 -2.82 -2.72 -2.67 -2.55 -2.47 -2.00 -1.86 2.65 2.93 3.02 3.10 3.21 3.22 3.32 3.37
0.6 of the way from D_2 to A: -2.77 -2.76 -2.75 -2.65 -2.53 -2.48 -2.03 -1.86 2.41 2.90 3.09 3.13 3.17 3.31 3.37 3.40
0.8 of the way from D_2 to A: -2.77 -2.73 -2.70 -2.69 -2.53 -2.47 -2.04 -1.86 2.22 2.77 3.10 3.20 3.23 3.38 3.43 3.43
0.2 of the way from A to Γ: -2.80 -2.75 -2.71 -2.67 -2.54 -2.44 -2.05 -1.87 2.08 2.74 3.09 3.21 3.30 3.39 3.42 3.44
0.4 of the way from A to Γ: -2.81 -2.73 -2.69 -2.64 -2.54 -2.43 -2.04 -1.90 1.94 2.79 3.11 3.19 3.33 3.38 3.41 3.42
0.6 of the way from A to Γ: -2.80 -2.71 -2.66 -2.59 -2.52 -2.41 -2.05 -1.93 1.80 2.80 3.15 3.19 3.35 3.35 3.38 3.42
0.8 of the way from A to Γ: -2.75 -2.70 -2.63 -2.56 -2.47 -2.41 -2.07 -1.95 1.70 2.78 3.19 3.22 3.30 3.36 3.36 3.42
0.2 of the way from L_2 to Γ: -2.86 -2.79 -2.70 -2.65 -2.56 -2.47 -1.97 -1.89 2.73 2.89 3.04 3.12 3.16 3.19 3.29 3.35
0.4 of the way from L_2 to Γ: -2.82 -2.75 -2.69 -2.62 -2.51 -2.49 -1.98 -1.90 2.52 2.90 3.04 3.12 3.14 3.22 3.33 3.37
0.6 of the way from L_2 to Γ: -2.78 -2.71 -2.66 -2.55 -2.52 -2.45 -1.98 -1.94 2.16 2.85 3.07 3.13 3.22 3.28 3.36 3.41
0.8 of the way from L_2 to Γ: -2.74 -2.71 -2.63 -2.54 -2.47 -2.43 -2.04 -1.96 1.81 2.79 3.14 3.19 3.28 3.34 3.38 3.43
0.2 of the way from Γ to V_2: -2.73 -2.70 -2.63 -2.53 -2.45 -2.42 -2.06 -1.95 1.78 2.77 3.14 3.22 3.26 3.35 3.37 3.42
0.4 of the way from Γ to V_2: -2.77 -2.70 -2.68 -2.52 -2.46 -2.42 -2.02 -1.92 2.08 2.78 3.03 3.16 3.23 3.29 3.36 3.41
0.6 of the way from Γ to V_2: -2.80 -2.74 -2.68 -2.55 -2.46 -2.41 -1.98 -1.91 2.43 2.80 2.93 3.12 3.17 3.22 3.33 3.40
0.8 of the way from Γ to V_2: -2.80 -2.77 -2.66 -2.59 -2.48 -2.38 -1.97 -1.91 2.66 2.82 2.87 3.09 3.15 3.20 3.29 3.38
The density of states per eV and atom, smeared by 0.1 eV, against the energy in eV from the valence top. An orbital's share counts only what lies in the atoms' spheres. Energies with no states are left out. Columns: total, O p, Mn d, Sn p, up, down.
-8.0: 0.26 0.11 0.00 0.00 0.11 0.14
-7.8: 0.28 0.12 0.01 0.00 0.18 0.10
-7.6: 0.33 0.14 0.01 0.00 0.17 0.16
-7.4: 0.27 0.12 0.00 0.00 0.10 0.18
-7.2: 0.11 0.05 0.00 0.00 0.00 0.10
-7.0: 0.02 0.01 0.00 0.00 0.02 0.00
-6.8: 0.16 0.08 0.01 0.02 0.16 0.00
-6.6: 0.37 0.19 0.02 0.04 0.30 0.07
-6.4: 0.50 0.26 0.02 0.05 0.25 0.25
-6.2: 0.50 0.27 0.02 0.05 0.22 0.29
-6.0: 0.43 0.24 0.02 0.03 0.22 0.22
-5.8: 0.43 0.24 0.02 0.02 0.23 0.20
-5.6: 0.49 0.28 0.02 0.02 0.27 0.22
-5.4: 0.54 0.30 0.03 0.03 0.32 0.21
-5.2: 0.57 0.32 0.04 0.03 0.33 0.24
-5.0: 0.64 0.35 0.05 0.03 0.35 0.28
-4.8: 0.66 0.36 0.07 0.02 0.40 0.26
-4.6: 0.72 0.40 0.07 0.02 0.45 0.27
-4.4: 0.75 0.43 0.08 0.02 0.44 0.31
-4.2: 0.89 0.52 0.09 0.02 0.48 0.41
-4.0: 0.89 0.53 0.09 0.02 0.47 0.42
-3.8: 0.87 0.54 0.08 0.01 0.44 0.43
-3.6: 0.87 0.55 0.07 0.01 0.40 0.46
-3.4: 0.83 0.53 0.07 0.01 0.38 0.46
-3.2: 0.77 0.50 0.07 0.01 0.37 0.40
-3.0: 0.78 0.51 0.06 0.01 0.33 0.45
-2.8: 0.70 0.47 0.04 0.00 0.20 0.51
-2.6: 0.55 0.35 0.05 0.00 0.13 0.42
-2.4: 0.37 0.20 0.08 0.00 0.16 0.21
-2.2: 0.47 0.07 0.32 0.00 0.42 0.05
-2.0: 0.99 0.17 0.64 0.00 0.81 0.17
-1.8: 0.91 0.17 0.59 0.00 0.80 0.12
-1.6: 0.54 0.09 0.38 0.00 0.54 0.01
-1.4: 0.33 0.06 0.22 0.00 0.33 0.00
-1.2: 0.29 0.06 0.19 0.00 0.29 0.00
-1.0: 0.25 0.05 0.16 0.00 0.25 0.00
-0.8: 0.30 0.07 0.20 0.00 0.30 0.00
-0.6: 0.42 0.10 0.27 0.00 0.42 0.00
-0.4: 0.41 0.11 0.25 0.00 0.41 0.00
-0.2: 0.24 0.07 0.14 0.00 0.24 0.00
0.0: 0.19 0.06 0.11 0.00 0.19 0.00
0.2: 0.01 0.00 0.01 0.00 0.01 0.00
1.6: 0.01 0.00 0.00 0.00 0.00 0.00
1.8: 0.02 0.00 0.00 0.00 0.01 0.01
2.0: 0.04 0.01 0.00 0.00 0.02 0.02
2.2: 0.06 0.01 0.00 0.00 0.02 0.03
2.4: 0.06 0.01 0.01 0.00 0.03 0.03
2.6: 0.08 0.01 0.02 0.00 0.02 0.06
2.8: 0.19 0.02 0.08 0.00 0.02 0.17
3.0: 0.30 0.03 0.13 0.00 0.05 0.24
3.2: 0.48 0.04 0.25 0.00 0.06 0.41
3.4: 0.60 0.04 0.37 0.00 0.04 0.55
3.6: 0.78 0.05 0.51 0.01 0.08 0.70
3.8: 0.75 0.06 0.46 0.01 0.11 0.64
4.0: 0.59 0.05 0.39 0.00 0.07 0.53
4.2: 0.66 0.07 0.38 0.01 0.15 0.51
4.4: 0.73 0.09 0.39 0.01 0.18 0.55
4.6: 0.60 0.07 0.34 0.01 0.12 0.48
4.8: 0.46 0.06 0.25 0.01 0.09 0.37
5.0: 0.45 0.08 0.16 0.01 0.16 0.29
5.2: 0.39 0.08 0.11 0.01 0.15 0.24
5.4: 0.28 0.06 0.07 0.01 0.11 0.17
5.6: 0.23 0.05 0.02 0.01 0.12 0.10
5.8: 0.28 0.05 0.03 0.02 0.13 0.15
6.0: 0.27 0.05 0.02 0.02 0.15 0.12
6.2: 0.24 0.04 0.01 0.02 0.15 0.09
6.4: 0.27 0.05 0.02 0.03 0.15 0.13
6.6: 0.30 0.05 0.02 0.04 0.16 0.14
6.8: 0.29 0.05 0.01 0.03 0.17 0.12
7.0: 0.30 0.05 0.01 0.03 0.16 0.14
7.2: 0.29 0.05 0.01 0.03 0.14 0.15
7.4: 0.31 0.06 0.01 0.04 0.18 0.14
7.6: 0.37 0.07 0.02 0.04 0.19 0.19
7.8: 0.32 0.06 0.01 0.04 0.16 0.16
8.0: 0.34 0.07 0.01 0.04 0.17 0.17
8.2: 0.31 0.06 0.01 0.03 0.13 0.18
8.4: 0.25 0.05 0.01 0.03 0.13 0.12
8.6: 0.27 0.05 0.01 0.03 0.09 0.17
8.8: 0.34 0.07 0.01 0.05 0.16 0.18
9.0: 0.33 0.07 0.01 0.05 0.19 0.14
9.2: 0.32 0.06 0.01 0.05 0.17 0.15
9.4: 0.29 0.06 0.01 0.05 0.17 0.13
9.6: 0.37 0.07 0.01 0.07 0.19 0.18
9.8: 0.36 0.07 0.01 0.06 0.19 0.17
10.0: 0.37 0.07 0.01 0.06 0.19 0.18
10.2: 0.36 0.07 0.01 0.06 0.20 0.17
10.4: 0.41 0.08 0.01 0.07 0.20 0.21
10.6: 0.44 0.08 0.01 0.07 0.26 0.18
10.8: 0.37 0.07 0.01 0.06 0.20 0.17
11.0: 0.46 0.08 0.01 0.06 0.23 0.23
11.2: 0.47 0.08 0.01 0.06 0.24 0.23
11.4: 0.46 0.07 0.01 0.05 0.24 0.22
11.6: 0.46 0.07 0.01 0.04 0.24 0.21
11.8: 0.46 0.07 0.01 0.04 0.25 0.22
12.0: 0.47 0.07 0.01 0.04 0.22 0.26
12.2: 0.45 0.06 0.01 0.04 0.22 0.24
12.4: 0.45 0.06 0.01 0.04 0.20 0.25

S2, an ordered state, has 30 atoms in the cell that was calculated.
Its relaxation, from the learned potential's structure, with the volume in Å³/atom, the pressure in GPa, the largest force in eV/Å and the energy in meV/atom above the last step's:
12.348 +1.56 0.476 +1.58
12.374 +0.05 0.031 0.00
Relaxed:
P1; a 5.334, b 8.136, c 8.766, α 86.4, β 89.8, γ 77.9
Mn 0.822 0.499 0.673
Mn 0.586 0.174 0.049
Mn 0.702 0.813 0.980
Mn 0.493 0.466 0.343
Mn 0.065 0.183 0.463
Mn 0.169 0.807 0.578
Sn 0.160 0.863 0.188
Sn 0.672 0.853 0.373
Sn 0.572 0.161 0.664
Sn 0.081 0.135 0.843
S 0.294 0.589 0.888
S 0.017 0.403 0.137
O 0.692 0.333 0.516
O 0.945 0.020 0.672
O 0.462 0.978 0.180
O 0.871 0.694 0.534
O 0.194 0.296 0.675
O 0.381 0.715 0.366
O 0.943 0.994 0.009
O 0.460 0.028 0.856
O 0.952 0.995 0.353
O 0.437 0.014 0.514
O 0.171 0.363 0.290
O 0.431 0.654 0.748
O 0.762 0.347 0.175
O 0.009 0.660 0.854
O 0.726 0.292 0.834
O 0.170 0.263 0.039
O 0.372 0.697 0.018
O 0.881 0.729 0.197
Mn has 4 to 6 O at 1.98–2.47 Å (uncounted ones from 2.45); Sn has 6 O at 2.00–2.21 Å; S–O contacts of 1.53–1.59 Å.
By those neighbours, the Mn polyhedra share corners, edges and faces with one another and form a three-dimensional network; the Sn polyhedra share corners and edges with one another and form sheets. All the bonds between cations and anions together form isolated groups and a three-dimensional network.

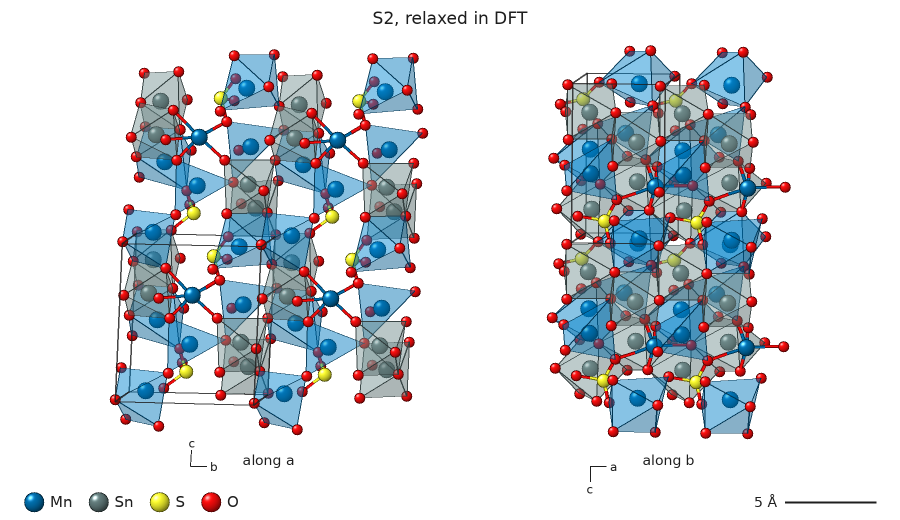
S2, relaxed in DFT, seen along a (left) and along b (right), with its conventional cell outlined. Polyhedra are drawn round Mn and Sn where four to nine neighbours enclose it.

Volume 12.37 Å³/atom. Energy +5.0 meV/atom above DFT's lowest, where the learned potential had +5.8 above its own lowest of these.
On the final k-mesh, 5×3×3, the largest force is 0.030 eV/Å.
The gap is 1.22 eV, and the smallest direct one 1.31 eV.
The valence top lies at V_2 in the up spin, and is 62% Mn d and 34% O p. Its inverse masses along x, y and z are 0.21, 0.38 and 0.15 per electron mass.
The conduction bottom lies at Γ in the up spin, and is 27% O s, 27% O p, 23% Sn s, 10% Mn s and 6% Mn d. Its inverse masses along x, y and z are 2.27, 1.26 and 2.00 per electron mass.
The net moment's size is 30.00 μB for the 30 atoms, with O 0.03 to 0.12 and Mn 4.37 to 4.41 in the atoms' spheres.
The relaxation and the bands in r²SCAN+rVV10 took 4066 s on 16 CPU cores (Intel(R) Xeon(R) Processor).
The bands nearest the valence top, in eV from it, for the up spin:
Γ: -1.02 -0.96 -0.84 -0.69 -0.54 -0.44 -0.29 -0.08 1.23 2.93 3.55 3.81 3.86 4.20 4.38 4.67
X: -1.08 -0.95 -0.93 -0.69 -0.62 -0.48 -0.38 -0.02 2.88 3.33 3.46 3.65 3.90 4.29 4.43 4.75
Y: -1.08 -0.98 -0.91 -0.64 -0.52 -0.41 -0.31 -0.09 1.83 2.41 3.48 3.92 4.13 4.34 4.59 4.67
Z: -1.02 -0.93 -0.92 -0.68 -0.56 -0.38 -0.22 -0.09 1.66 2.49 3.40 3.84 3.86 4.08 4.31 4.83
R_2: -1.05 -1.00 -0.84 -0.73 -0.60 -0.41 -0.28 -0.14 3.13 3.21 3.59 3.77 4.02 4.08 4.49 4.78
T_2: -1.03 -0.96 -0.86 -0.75 -0.59 -0.47 -0.23 -0.11 2.22 2.50 3.33 3.50 3.95 4.27 4.45 4.50
U_2: -1.03 -0.97 -0.91 -0.65 -0.64 -0.49 -0.29 -0.13 3.04 3.14 3.36 3.76 4.03 4.23 4.47 4.71
V_2: -1.10 -0.93 -0.83 -0.74 -0.61 -0.53 -0.32 0.01 2.99 3.47 3.56 3.70 3.92 4.21 4.47 4.74
0.5 of the way from Γ to X: -1.07 -0.95 -0.91 -0.69 -0.57 -0.48 -0.29 -0.05 1.90 3.12 3.42 3.85 4.03 4.30 4.50 4.82
0.5 of the way from Y to Γ: -1.04 -0.97 -0.89 -0.66 -0.53 -0.42 -0.30 -0.08 1.46 2.78 3.45 3.87 3.99 4.30 4.43 4.77
0.5 of the way from Γ to Z: -1.01 -0.93 -0.91 -0.67 -0.56 -0.42 -0.24 -0.09 1.41 2.78 3.45 3.72 3.95 4.14 4.36 4.78
0.5 of the way from R_2 to Γ: -1.07 -1.02 -0.89 -0.66 -0.58 -0.45 -0.27 -0.08 2.11 3.17 3.37 3.84 4.01 4.41 4.51 4.68
0.5 of the way from Γ to T_2: -1.03 -0.94 -0.86 -0.71 -0.55 -0.47 -0.26 -0.08 1.58 2.88 3.39 3.62 3.93 4.26 4.44 4.79
0.5 of the way from U_2 to Γ: -1.05 -0.98 -0.90 -0.65 -0.60 -0.45 -0.27 -0.10 1.99 3.11 3.40 3.82 3.98 4.22 4.54 4.86
0.5 of the way from Γ to V_2: -1.06 -0.97 -0.89 -0.70 -0.58 -0.45 -0.30 -0.05 2.08 3.04 3.40 3.87 3.98 4.33 4.56 4.84
The bands nearest the valence top, in eV from it, for the down spin:
Γ: -2.99 -2.98 -2.88 -2.76 -2.63 -2.48 -2.18 -2.08 1.49 2.54 2.62 2.78 2.87 2.97 3.01 3.08
X: -3.05 -2.98 -2.94 -2.85 -2.69 -2.28 -2.25 -1.85 2.25 2.58 2.67 2.70 2.73 2.90 3.00 3.07
Y: -3.10 -3.06 -2.96 -2.93 -2.68 -2.39 -2.14 -2.08 2.09 2.30 2.66 2.73 2.80 2.92 3.05 3.08
Z: -3.08 -3.05 -2.90 -2.82 -2.67 -2.44 -2.19 -1.78 1.73 2.49 2.60 2.67 2.75 2.87 3.05 3.08
R_2: -3.14 -3.06 -2.89 -2.84 -2.59 -2.35 -2.22 -2.05 2.25 2.61 2.68 2.76 2.83 2.86 2.93 3.04
T_2: -3.10 -3.01 -2.96 -2.92 -2.88 -2.38 -2.20 -1.80 2.29 2.38 2.62 2.68 2.75 2.92 2.99 3.05
U_2: -3.06 -2.97 -2.85 -2.79 -2.57 -2.35 -2.24 -2.04 2.23 2.52 2.63 2.74 2.80 2.88 2.90 2.95
V_2: -3.13 -3.06 -3.00 -2.82 -2.74 -2.30 -2.25 -1.84 2.29 2.57 2.68 2.81 2.81 2.93 3.02 3.04
0.5 of the way from Γ to X: -3.06 -3.02 -2.92 -2.79 -2.67 -2.37 -2.15 -1.96 2.10 2.41 2.60 2.73 2.79 2.88 3.00 3.08
0.5 of the way from Y to Γ: -3.06 -2.96 -2.94 -2.91 -2.67 -2.42 -2.15 -2.09 1.71 2.51 2.65 2.78 2.79 2.91 3.06 3.08
0.5 of the way from Γ to Z: -3.06 -2.96 -2.93 -2.83 -2.67 -2.42 -2.15 -1.93 1.59 2.54 2.62 2.70 2.79 2.92 3.03 3.11
0.5 of the way from R_2 to Γ: -3.09 -2.97 -2.94 -2.81 -2.57 -2.37 -2.20 -2.09 2.22 2.43 2.64 2.70 2.79 2.90 2.94 3.06
0.5 of the way from Γ to T_2: -3.06 -2.95 -2.92 -2.87 -2.83 -2.38 -2.16 -1.94 1.78 2.56 2.65 2.70 2.76 2.93 3.01 3.08
0.5 of the way from U_2 to Γ: -3.05 -2.98 -2.90 -2.75 -2.56 -2.42 -2.17 -2.08 2.13 2.40 2.60 2.68 2.79 2.91 2.93 3.07
0.5 of the way from Γ to V_2: -3.08 -3.02 -2.93 -2.89 -2.68 -2.37 -2.15 -1.95 2.23 2.44 2.62 2.78 2.81 2.85 2.97 3.06
The density of states per eV and atom, smeared by 0.1 eV, against the energy in eV from the valence top. An orbital's share counts only what lies in the atoms' spheres. Energies with no states are left out. Columns: total, O p, Mn d, up, down.
-8.0: 0.29 0.12 0.00 0.19 0.10
-7.8: 0.35 0.15 0.01 0.19 0.17
-7.6: 0.22 0.09 0.00 0.05 0.17
-7.4: 0.07 0.03 0.00 0.00 0.07
-7.2: 0.06 0.03 0.00 0.06 0.00
-7.0: 0.24 0.12 0.01 0.22 0.02
-6.8: 0.44 0.23 0.02 0.29 0.15
-6.6: 0.53 0.28 0.02 0.28 0.25
-6.4: 0.51 0.28 0.02 0.22 0.28
-6.2: 0.49 0.27 0.02 0.24 0.25
-6.0: 0.45 0.25 0.02 0.24 0.22
-5.8: 0.51 0.28 0.03 0.29 0.22
-5.6: 0.52 0.28 0.04 0.33 0.18
-5.4: 0.63 0.35 0.05 0.36 0.27
-5.2: 0.65 0.36 0.05 0.36 0.29
-5.0: 0.68 0.39 0.06 0.39 0.29
-4.8: 0.75 0.43 0.07 0.44 0.31
-4.6: 0.84 0.50 0.08 0.47 0.37
-4.4: 0.85 0.51 0.08 0.44 0.41
-4.2: 0.82 0.50 0.07 0.41 0.41
-4.0: 0.76 0.47 0.07 0.37 0.39
-3.8: 0.77 0.48 0.07 0.37 0.40
-3.6: 0.86 0.54 0.08 0.42 0.44
-3.4: 0.79 0.50 0.07 0.35 0.44
-3.2: 0.74 0.48 0.06 0.28 0.46
-3.0: 0.61 0.39 0.06 0.18 0.43
-2.8: 0.53 0.25 0.15 0.26 0.27
-2.6: 0.49 0.14 0.25 0.37 0.11
-2.4: 0.60 0.15 0.33 0.45 0.14
-2.2: 0.90 0.19 0.55 0.73 0.17
-2.0: 0.74 0.15 0.46 0.63 0.11
-1.8: 0.55 0.12 0.33 0.48 0.06
-1.6: 0.36 0.07 0.24 0.35 0.00
-1.4: 0.22 0.05 0.14 0.22 0.00
-1.2: 0.43 0.10 0.26 0.43 0.00
-1.0: 0.40 0.10 0.25 0.40 0.00
-0.8: 0.22 0.06 0.14 0.22 0.00
-0.6: 0.26 0.07 0.16 0.26 0.00
-0.4: 0.21 0.06 0.13 0.21 0.00
-0.2: 0.16 0.04 0.10 0.16 0.00
0.0: 0.10 0.03 0.06 0.10 0.00
1.4: 0.01 0.00 0.00 0.00 0.00
1.6: 0.02 0.00 0.00 0.02 0.01
1.8: 0.03 0.01 0.00 0.02 0.01
2.0: 0.06 0.01 0.00 0.03 0.03
2.2: 0.09 0.01 0.03 0.02 0.07
2.4: 0.15 0.02 0.06 0.02 0.13
2.6: 0.33 0.03 0.15 0.03 0.29
2.8: 0.44 0.04 0.22 0.07 0.38
3.0: 0.50 0.04 0.29 0.06 0.44
3.2: 0.63 0.05 0.38 0.08 0.55
3.4: 0.75 0.06 0.45 0.12 0.63
3.6: 0.69 0.05 0.46 0.07 0.63
3.8: 0.67 0.07 0.38 0.14 0.53
4.0: 0.68 0.08 0.37 0.16 0.52
4.2: 0.58 0.07 0.31 0.13 0.45
4.4: 0.51 0.07 0.24 0.15 0.36
4.6: 0.45 0.07 0.21 0.12 0.33
4.8: 0.40 0.07 0.16 0.11 0.29
5.0: 0.31 0.06 0.10 0.09 0.22
5.2: 0.31 0.07 0.06 0.13 0.18
5.4: 0.27 0.06 0.04 0.11 0.16
5.6: 0.27 0.05 0.03 0.15 0.12
5.8: 0.24 0.05 0.02 0.15 0.10
6.0: 0.28 0.05 0.02 0.17 0.12
6.2: 0.29 0.05 0.02 0.17 0.12
6.4: 0.24 0.04 0.01 0.13 0.12
6.6: 0.29 0.05 0.01 0.16 0.13
6.8: 0.35 0.06 0.02 0.17 0.19
7.0: 0.32 0.06 0.02 0.15 0.17
7.2: 0.30 0.06 0.02 0.13 0.17
7.4: 0.30 0.06 0.01 0.16 0.15
7.6: 0.26 0.05 0.01 0.12 0.14

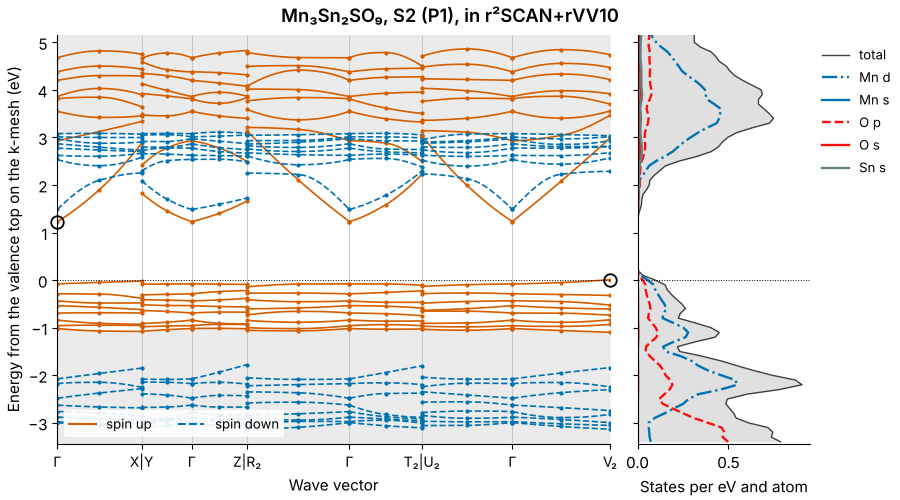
Bands and density of states of S2, in its cell of 30 atoms. The gap is 1.22 eV and indirect. The valence top lies at V₂ with most weight on Mn d, and the conduction bottom at Γ with most on O s. Dots are calculated levels and lines join them in order of energy; only 16 bands round the valence top were kept for each spin, and any others lie in the grey areas. Rings mark the band edges.

S21, an ordered state, has 30 atoms in the cell that was calculated.
Its relaxation, from the learned potential's structure, with the volume in Å³/atom, the pressure in GPa, the largest force in eV/Å and the energy in meV/atom above the last step's:
12.778 +1.41 0.539 +1.77
13.021 -0.01 0.508 +3.07
12.767 +0.09 0.129 +0.21
12.716 +0.13 0.198 +0.46
12.777 0.00 0.066 +0.05
12.742 +0.27 0.062 +0.04
12.774 +0.05 0.051 +0.01
12.763 +0.07 0.033 0.00
Relaxed:
P1; a 5.504, b 6.111, c 11.386, α 90.0, β 89.2, γ 90.0
Mn 0.080 0.844 0.254
Mn 0.062 0.339 0.730
Mn 0.562 0.661 0.750
Mn 0.584 0.160 0.258
Mn 0.588 0.175 0.883
Mn 0.082 0.814 0.891
Sn 0.602 0.643 0.410
Sn 0.092 0.856 0.606
Sn 0.591 0.141 0.604
Sn 0.102 0.357 0.407
S 0.494 0.821 0.056
S 0.068 0.337 0.997
O 0.493 0.837 0.916
O 0.973 0.145 0.915
O 0.316 0.385 0.942
O 0.907 0.524 0.955
O 0.941 0.141 0.530
O 0.425 0.381 0.510
O 0.191 0.647 0.737
O 0.787 0.403 0.320
O 0.690 0.356 0.734
O 0.287 0.602 0.322
O 0.437 0.863 0.527
O 0.927 0.615 0.513
O 0.784 0.913 0.711
O 0.237 0.123 0.305
O 0.741 0.880 0.310
O 0.288 0.085 0.710
O 0.584 0.054 0.080
O 0.217 0.826 0.077
Mn has 3 to 6 S/O at 1.98–2.96 Å (uncounted ones from 2.46); Sn has 6 O at 1.98–2.20 Å; S–O contacts of 1.53–1.60 Å.
By those neighbours, the Mn polyhedra share corners and edges with one another and form sheets; the Sn polyhedra share corners and edges with one another and form sheets. All the bonds between cations and anions together form isolated groups and a three-dimensional network.

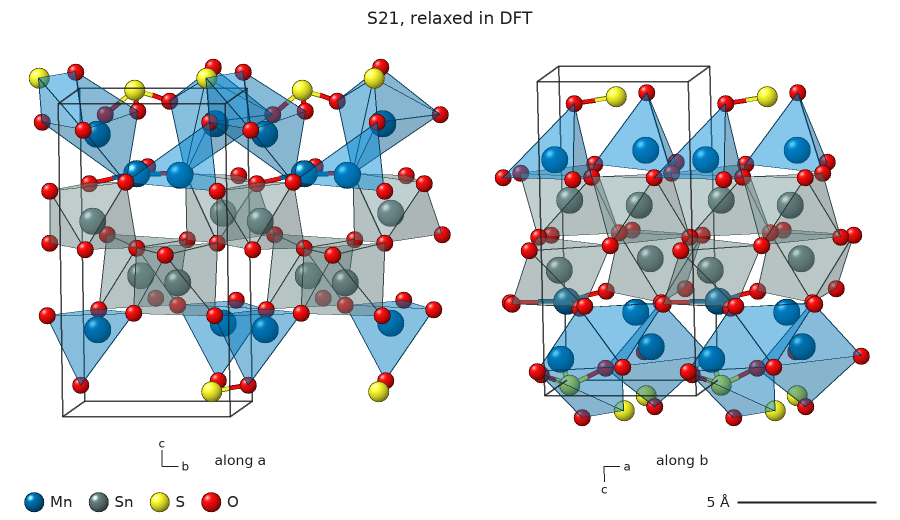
S21, relaxed in DFT, seen along a (left) and along b (right), with its conventional cell outlined. Polyhedra are drawn round Mn and Sn where four to nine neighbours enclose it.

Volume 12.76 Å³/atom. Energy +7.7 meV/atom above DFT's lowest, where the learned potential had +14.0 above its own lowest of these.
On the final k-mesh, 4×4×2, the largest force is 0.037 eV/Å.
The gap is 0.33 eV, and direct.
The valence top lies at Γ in the up spin, and is 62% Mn d and 32% O p. Its inverse masses along x, y and z are 1.33, -0.03 and 0.07 per electron mass.
The conduction bottom lies at Γ in the up spin, and is 30% O p, 27% Sn s, 23% O s, 8% Mn d and 4% Sn p. Its inverse masses along x, y and z are 3.34, 3.16 and 0.23 per electron mass.
The net moment's size is 30.00 μB for the 30 atoms, with O 0.02 to 0.12 and Mn 4.32 to 4.42 in the atoms' spheres.
The relaxation and the bands in r²SCAN+rVV10 took 6737 s on 16 CPU cores (AMD EPYC).
The bands nearest the valence top, in eV from it, for the up spin:
Γ: -1.22 -1.11 -0.95 -0.77 -0.74 -0.69 -0.17 0.00 0.33 2.63 3.28 3.48 3.61 3.77 3.89 4.14
X: -1.22 -1.11 -1.00 -0.78 -0.78 -0.67 -0.17 -0.01 0.35 2.58 3.31 3.42 3.62 3.83 3.94 4.14
Y: -1.26 -1.15 -1.09 -1.00 -0.90 -0.78 -0.58 -0.04 1.95 2.27 3.37 3.44 3.70 4.09 4.21 4.27
Z: -1.27 -1.09 -0.99 -0.96 -0.92 -0.77 -0.30 -0.17 2.33 2.41 3.05 3.33 3.52 3.61 3.86 4.12
R: -1.32 -1.25 -1.18 -0.97 -0.89 -0.69 -0.54 -0.43 3.03 3.05 3.16 3.35 3.50 3.54 3.85 4.20
T: -1.28 -1.26 -1.14 -0.98 -0.89 -0.70 -0.54 -0.42 3.02 3.04 3.19 3.38 3.48 3.51 3.90 4.19
U: -1.32 -1.05 -0.98 -0.95 -0.94 -0.76 -0.30 -0.17 2.35 2.41 2.93 3.32 3.44 3.73 3.98 4.11
V: -1.29 -1.14 -1.07 -0.97 -0.89 -0.81 -0.60 -0.04 1.97 2.25 3.30 3.43 3.75 4.07 4.21 4.34
0.5 of the way from Γ to X: -1.22 -1.11 -0.97 -0.78 -0.76 -0.68 -0.17 0.00 0.34 2.60 3.29 3.45 3.61 3.82 3.90 4.14
0.5 of the way from Y to Γ: -1.22 -1.15 -1.01 -0.91 -0.84 -0.74 -0.39 -0.02 0.95 2.81 3.34 3.45 3.66 3.92 3.96 4.18
0.5 of the way from Γ to Z: -1.18 -1.13 -0.94 -0.88 -0.84 -0.74 -0.27 -0.14 1.07 2.96 3.20 3.28 3.60 3.77 3.91 4.10
0.5 of the way from R to Γ: -1.21 -1.10 -1.03 -0.98 -0.91 -0.77 -0.40 -0.14 1.51 2.93 3.29 3.46 3.67 3.82 4.00 4.19
0.5 of the way from Γ to T: -1.22 -1.11 -1.03 -0.98 -0.90 -0.78 -0.40 -0.14 1.52 3.00 3.32 3.37 3.70 3.79 3.98 4.10
0.5 of the way from U to Γ: -1.19 -1.11 -0.93 -0.89 -0.83 -0.76 -0.27 -0.14 1.06 2.85 3.23 3.46 3.58 3.69 3.92 4.14
0.5 of the way from Γ to V: -1.23 -1.16 -1.00 -0.90 -0.84 -0.77 -0.38 -0.02 0.96 2.78 3.33 3.44 3.57 3.98 4.07 4.16
The bands nearest the valence top, in eV from it, for the down spin:
Γ: -3.37 -3.24 -3.21 -3.15 -3.10 -2.88 -2.64 -2.57 0.48 1.95 2.00 2.19 2.30 2.40 2.53 2.62
X: -3.39 -3.31 -3.23 -3.20 -3.06 -2.73 -2.64 -2.54 0.44 1.95 2.00 2.19 2.29 2.45 2.54 2.62
Y: -3.46 -3.37 -3.14 -3.07 -2.92 -2.81 -2.68 -2.62 1.89 1.89 2.00 2.07 2.20 2.44 2.46 2.57
Z: -3.36 -3.33 -3.10 -3.02 -2.88 -2.80 -2.67 -2.55 2.09 2.15 2.23 2.30 2.40 2.43 2.55 2.62
R: -3.44 -3.35 -3.09 -3.03 -2.99 -2.79 -2.73 -2.62 2.15 2.29 2.36 2.40 2.46 2.57 2.60 2.68
T: -3.43 -3.38 -3.09 -3.04 -2.96 -2.82 -2.74 -2.58 2.15 2.27 2.37 2.42 2.43 2.56 2.61 2.68
U: -3.38 -3.35 -3.10 -3.04 -2.87 -2.73 -2.69 -2.57 2.05 2.13 2.23 2.31 2.39 2.43 2.56 2.65
V: -3.49 -3.36 -3.19 -3.06 -2.94 -2.81 -2.66 -2.58 1.87 1.89 2.01 2.10 2.18 2.44 2.47 2.56
0.5 of the way from Γ to X: -3.38 -3.29 -3.22 -3.18 -3.08 -2.78 -2.64 -2.56 0.46 1.95 2.00 2.19 2.29 2.42 2.54 2.62
0.5 of the way from Y to Γ: -3.43 -3.29 -3.18 -3.08 -3.01 -2.83 -2.68 -2.59 0.99 1.92 2.04 2.17 2.37 2.40 2.55 2.60
0.5 of the way from Γ to Z: -3.34 -3.28 -3.13 -3.07 -2.96 -2.80 -2.67 -2.55 1.15 2.02 2.19 2.25 2.38 2.46 2.53 2.61
0.5 of the way from R to Γ: -3.38 -3.32 -3.12 -3.08 -3.03 -2.79 -2.68 -2.57 1.53 2.01 2.17 2.23 2.44 2.47 2.56 2.60
0.5 of the way from Γ to T: -3.37 -3.31 -3.12 -3.08 -2.99 -2.79 -2.69 -2.60 1.53 2.02 2.17 2.24 2.42 2.46 2.57 2.59
0.5 of the way from U to Γ: -3.35 -3.29 -3.15 -3.08 -2.96 -2.79 -2.66 -2.53 1.14 2.02 2.18 2.25 2.37 2.47 2.52 2.61
0.5 of the way from Γ to V: -3.44 -3.29 -3.20 -3.10 -3.02 -2.78 -2.65 -2.60 0.98 1.92 2.04 2.16 2.37 2.42 2.54 2.61
The density of states per eV and atom, smeared by 0.1 eV, against the energy in eV from the valence top. An orbital's share counts only what lies in the atoms' spheres. Energies with no states are left out. Columns: total, O p, Mn d, up, down.
-8.0: 0.12 0.05 0.00 0.03 0.08
-7.8: 0.06 0.03 0.00 0.04 0.02
-7.6: 0.08 0.04 0.00 0.04 0.04
-7.4: 0.20 0.10 0.01 0.17 0.03
-7.2: 0.38 0.19 0.01 0.27 0.11
-7.0: 0.44 0.23 0.02 0.25 0.18
-6.8: 0.48 0.26 0.02 0.25 0.24
-6.6: 0.54 0.29 0.03 0.31 0.23
-6.4: 0.55 0.30 0.03 0.30 0.25
-6.2: 0.58 0.32 0.04 0.30 0.28
-6.0: 0.62 0.34 0.05 0.32 0.30
-5.8: 0.55 0.30 0.05 0.31 0.24
-5.6: 0.55 0.30 0.06 0.37 0.18
-5.4: 0.61 0.34 0.06 0.34 0.27
-5.2: 0.63 0.36 0.06 0.33 0.30
-5.0: 0.74 0.43 0.08 0.38 0.36
-4.8: 0.80 0.47 0.09 0.45 0.35
-4.6: 0.67 0.40 0.07 0.38 0.29
-4.4: 0.73 0.45 0.07 0.37 0.36
-4.2: 0.85 0.53 0.07 0.40 0.45
-4.0: 0.88 0.56 0.08 0.41 0.47
-3.8: 1.00 0.63 0.10 0.46 0.54
-3.6: 0.91 0.55 0.11 0.42 0.48
-3.4: 0.66 0.39 0.09 0.28 0.38
-3.2: 0.67 0.33 0.18 0.41 0.25
-3.0: 0.72 0.27 0.28 0.42 0.29
-2.8: 0.70 0.22 0.32 0.44 0.26
-2.6: 0.66 0.22 0.31 0.42 0.24
-2.4: 0.44 0.09 0.29 0.41 0.03
-2.2: 0.42 0.08 0.28 0.42 0.00
-2.0: 0.43 0.07 0.30 0.43 0.00
-1.8: 0.33 0.06 0.22 0.33 0.00
-1.6: 0.36 0.07 0.24 0.36 0.00
-1.4: 0.29 0.06 0.19 0.29 0.00
-1.2: 0.31 0.07 0.20 0.31 0.00
-1.0: 0.36 0.09 0.23 0.36 0.00
-0.8: 0.27 0.07 0.17 0.27 0.00
-0.6: 0.09 0.02 0.06 0.09 0.00
-0.4: 0.11 0.03 0.07 0.11 0.00
-0.2: 0.12 0.03 0.07 0.12 0.00
0.0: 0.06 0.02 0.03 0.06 0.00
0.2: 0.01 0.00 0.00 0.01 0.00
0.4: 0.01 0.00 0.00 0.01 0.01
0.8: 0.01 0.00 0.00 0.01 0.00
1.0: 0.05 0.01 0.00 0.03 0.02
1.2: 0.02 0.01 0.00 0.01 0.02
1.4: 0.04 0.01 0.00 0.02 0.02
1.6: 0.05 0.01 0.00 0.02 0.02
1.8: 0.04 0.00 0.02 0.00 0.03
2.0: 0.19 0.01 0.11 0.01 0.19
2.2: 0.33 0.03 0.18 0.02 0.30
2.4: 0.41 0.03 0.24 0.03 0.38
2.6: 0.49 0.04 0.29 0.06 0.43
2.8: 0.49 0.04 0.30 0.06 0.43
3.0: 0.67 0.05 0.42 0.08 0.59
3.2: 0.72 0.07 0.41 0.13 0.59
3.4: 0.71 0.08 0.35 0.19 0.52
3.6: 0.70 0.08 0.36 0.17 0.54
3.8: 0.58 0.08 0.28 0.15 0.43
4.0: 0.63 0.09 0.28 0.19 0.44
4.2: 0.48 0.08 0.18 0.15 0.33
4.4: 0.38 0.06 0.15 0.08 0.30
4.6: 0.35 0.06 0.14 0.08 0.28
4.8: 0.37 0.06 0.12 0.10 0.28
5.0: 0.30 0.06 0.06 0.13 0.18
5.2: 0.19 0.03 0.01 0.13 0.06
5.4: 0.16 0.03 0.01 0.12 0.04
5.6: 0.18 0.03 0.01 0.12 0.05
5.8: 0.29 0.05 0.02 0.17 0.12
6.0: 0.25 0.04 0.02 0.15 0.10
6.2: 0.27 0.04 0.02 0.15 0.12
6.4: 0.33 0.05 0.02 0.15 0.17
6.6: 0.33 0.05 0.02 0.17 0.16
6.8: 0.32 0.05 0.02 0.14 0.18
7.0: 0.28 0.05 0.02 0.12 0.16
7.2: 0.31 0.05 0.02 0.14 0.18

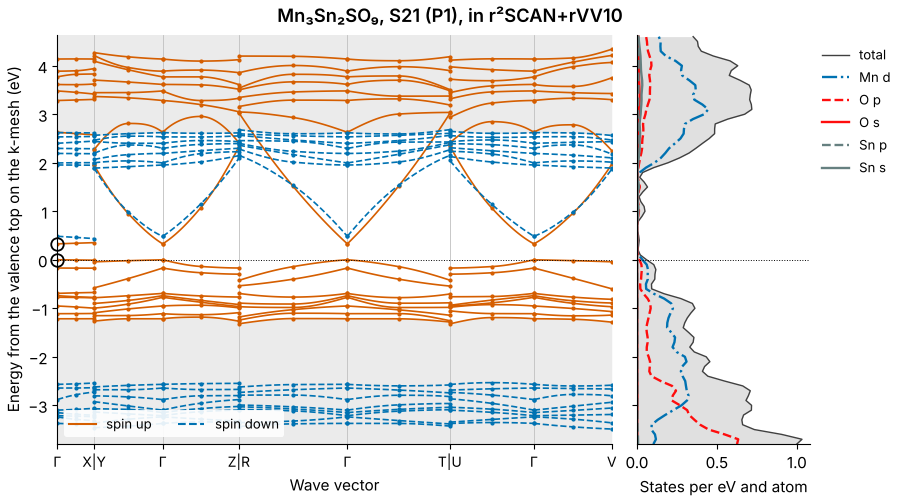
Bands and density of states of S21, in its cell of 30 atoms. The gap is 0.33 eV and direct. The valence top lies at Γ with most weight on Mn d, and the conduction bottom at Γ with most on O p. Dots are calculated levels and lines join them in order of energy; only 16 bands round the valence top were kept for each spin, and any others lie in the grey areas. Rings mark the band edges.

S3, an ordered state, has 15 atoms in the cell that was calculated.
Its relaxation, from the learned potential's structure, with the volume in Å³/atom, the pressure in GPa, the largest force in eV/Å and the energy in meV/atom above the last step's:
13.518 +1.26 0.372 +1.63
13.554 +0.02 0.027 +0.01
13.555 -0.01 0.020 0.00
Relaxed:
P1; a 5.301, b 5.371, c 8.698, α 89.2, β 72.6, γ 60.7
Mn 0.017 0.878 0.037
Mn 0.296 0.765 0.614
Mn 0.616 0.536 0.217
Sn 0.803 0.500 0.848
Sn 0.453 0.169 0.877
S 0.816 0.927 0.429
O 0.419 0.860 0.014
O 0.016 0.501 0.022
O 0.664 0.265 0.013
O 0.214 0.138 0.738
O 0.872 0.811 0.748
O 0.536 0.457 0.739
O 0.168 0.726 0.394
O 0.698 0.722 0.405
O 0.798 0.089 0.282
Mn has 4 to 6 O at 2.03–2.54 Å; Sn has 6 O at 2.01–2.14 Å; S–O contacts of 1.54–1.56 Å.
By those neighbours, the Mn polyhedra share corners and edges with one another and form sheets; the Sn polyhedra share edges with one another and form sheets. All the bonds between cations and anions together form isolated groups and a three-dimensional network.

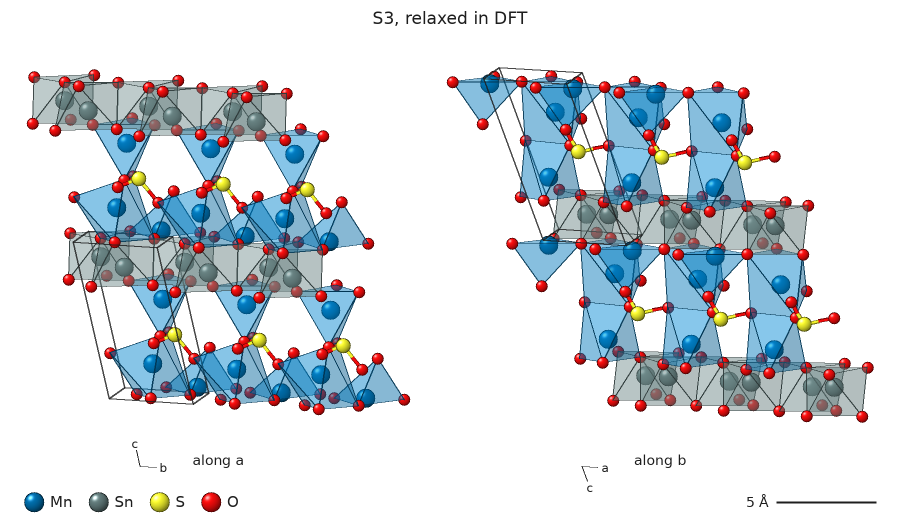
S3, relaxed in DFT, seen along a (left) and along b (right), with its conventional cell outlined. Polyhedra are drawn round Mn and Sn.

Volume 13.55 Å³/atom. Energy +12.0 meV/atom above DFT's lowest, where the learned potential had +7.2 above its own lowest of these.
On the final k-mesh, 5×5×3, the largest force is 0.021 eV/Å.
The gap is 1.60 eV, and the smallest direct one 1.68 eV.
The valence top lies at Z in the up spin, and is 61% Mn d and 34% O p. Its inverse masses along x, y and z are 0.37, 0.09 and 0.58 per electron mass.
The conduction bottom lies at Γ in the up spin, and is 27% O s, 27% O p, 25% Sn s, 10% Mn s and 4% S p. Its inverse masses along x, y and z are 2.80, 2.39 and 0.28 per electron mass.
The net moment's size is 15.00 μB for the 15 atoms, with O 0.05 to 0.07 and Mn 4.35 to 4.44 in the atoms' spheres.
The relaxation and the bands in r²SCAN+rVV10 took 3815 s on 16 CPU cores (Intel(R) Xeon(R) Processor).
The bands nearest the valence top, in eV from it, for the up spin:
Γ: -1.21 -1.18 -0.90 -0.72 -0.68 -0.57 -0.41 -0.05 1.62 4.42 4.81 4.88 5.51 5.60 6.40 6.97
X: -1.28 -1.17 -0.92 -0.71 -0.64 -0.58 -0.38 -0.08 1.71 3.79 4.82 5.12 5.54 5.80 6.42 7.20
Y: -1.37 -1.06 -0.91 -0.88 -0.73 -0.65 -0.55 -0.12 3.69 4.26 4.67 5.29 5.38 6.02 6.28 6.61
Z: -1.41 -1.23 -0.99 -0.86 -0.80 -0.56 -0.42 0.02 3.87 4.17 4.68 5.32 5.86 6.10 6.46 6.60
R: -1.34 -1.25 -0.90 -0.89 -0.81 -0.54 -0.22 -0.17 3.85 4.19 4.66 5.46 5.78 5.97 6.33 6.76
T: -1.33 -1.21 -0.91 -0.85 -0.79 -0.58 -0.45 -0.01 4.01 4.21 4.55 5.25 5.76 5.82 6.55 6.57
U: -1.40 -1.22 -0.88 -0.85 -0.74 -0.57 -0.25 -0.20 4.07 4.13 4.60 5.31 5.63 5.94 6.59 6.83
V: -1.28 -1.21 -0.94 -0.86 -0.73 -0.65 -0.63 -0.03 3.93 4.15 4.59 5.20 5.50 5.65 6.24 6.58
0.25 of the way from Γ to X: -1.23 -1.17 -0.91 -0.71 -0.68 -0.57 -0.40 -0.06 1.63 4.28 4.84 4.93 5.55 5.59 6.40 7.01
0.5 of the way from Γ to X: -1.26 -1.17 -0.91 -0.71 -0.66 -0.57 -0.39 -0.06 1.66 4.04 4.83 5.04 5.57 5.66 6.41 7.07
0.75 of the way from Γ to X: -1.27 -1.17 -0.91 -0.71 -0.65 -0.58 -0.38 -0.07 1.69 3.86 4.82 5.10 5.55 5.76 6.42 7.30
0.25 of the way from Y to Γ: -1.36 -1.10 -0.93 -0.88 -0.77 -0.59 -0.53 -0.10 3.18 4.52 4.71 5.28 5.43 5.90 6.32 6.56
0.5 of the way from Y to Γ: -1.35 -1.16 -0.94 -0.89 -0.74 -0.53 -0.49 -0.07 2.46 4.54 4.84 5.21 5.47 5.64 6.45 6.68
0.75 of the way from Y to Γ: -1.28 -1.18 -0.91 -0.84 -0.67 -0.53 -0.43 -0.06 1.86 4.51 4.70 5.14 5.42 5.61 6.46 6.86
0.25 of the way from Γ to Z: -1.29 -1.17 -0.93 -0.77 -0.69 -0.52 -0.44 -0.07 1.90 4.50 4.83 4.99 5.46 5.75 6.52 6.88
0.5 of the way from Γ to Z: -1.37 -1.19 -0.96 -0.80 -0.75 -0.59 -0.41 -0.06 2.55 4.59 4.83 5.20 5.46 6.13 6.66 6.74
0.75 of the way from Γ to Z: -1.39 -1.22 -0.99 -0.83 -0.78 -0.60 -0.42 0.00 3.31 4.50 4.71 5.32 5.69 6.28 6.51 6.63
0.25 of the way from R to Γ: -1.30 -1.22 -0.92 -0.84 -0.80 -0.57 -0.36 -0.10 3.33 4.47 4.72 5.33 5.65 6.17 6.36 6.84
0.5 of the way from R to Γ: -1.24 -1.19 -0.93 -0.80 -0.73 -0.57 -0.47 -0.08 2.57 4.58 4.82 5.18 5.43 6.16 6.53 6.59
0.75 of the way from R to Γ: -1.22 -1.17 -0.93 -0.77 -0.65 -0.56 -0.47 -0.07 1.91 4.51 4.77 5.04 5.43 5.79 6.40 6.86
0.25 of the way from Γ to T: -1.23 -1.19 -0.93 -0.75 -0.65 -0.57 -0.48 -0.08 1.91 4.49 4.76 5.08 5.41 5.78 6.45 6.87
0.5 of the way from Γ to T: -1.27 -1.20 -0.93 -0.78 -0.69 -0.59 -0.50 -0.09 2.57 4.47 4.96 5.18 5.42 6.09 6.53 6.77
0.75 of the way from Γ to T: -1.32 -1.18 -0.94 -0.82 -0.74 -0.60 -0.46 -0.05 3.38 4.39 4.75 5.30 5.66 5.98 6.54 6.74
0.25 of the way from U to Γ: -1.38 -1.22 -0.91 -0.83 -0.72 -0.61 -0.33 -0.15 3.38 4.38 4.74 5.35 5.71 5.98 6.62 6.84
0.5 of the way from U to Γ: -1.32 -1.21 -0.94 -0.79 -0.73 -0.59 -0.38 -0.12 2.56 4.47 4.86 5.29 5.46 6.09 6.47 6.83
0.75 of the way from U to Γ: -1.26 -1.18 -0.93 -0.77 -0.70 -0.53 -0.42 -0.08 1.90 4.48 4.79 5.03 5.48 5.75 6.43 6.91
0.25 of the way from Γ to V: -1.29 -1.17 -0.92 -0.83 -0.67 -0.53 -0.43 -0.05 1.89 4.35 4.84 5.08 5.45 5.63 6.49 6.88
0.5 of the way from Γ to V: -1.37 -1.19 -0.95 -0.85 -0.73 -0.57 -0.49 -0.04 2.55 4.26 4.96 5.18 5.46 5.75 6.53 6.70
0.75 of the way from Γ to V: -1.36 -1.17 -0.95 -0.85 -0.75 -0.64 -0.57 -0.04 3.36 4.25 4.76 5.29 5.50 5.68 6.37 6.62
The bands nearest the valence top, in eV from it, for the down spin:
Γ: -3.04 -2.93 -2.84 -2.73 -2.43 -2.38 -2.32 -2.01 1.97 3.05 3.19 3.25 3.54 3.65 3.77 3.96
X: -3.24 -3.00 -2.84 -2.73 -2.45 -2.40 -2.30 -1.67 2.10 3.04 3.18 3.25 3.52 3.66 3.76 3.83
Y: -3.15 -3.03 -2.93 -2.66 -2.57 -2.55 -2.42 -1.82 2.79 3.04 3.35 3.42 3.57 3.60 3.86 3.91
Z: -3.20 -2.98 -2.88 -2.82 -2.59 -2.56 -2.51 -1.74 2.91 3.08 3.37 3.40 3.57 3.68 3.74 3.80
R: -3.12 -3.00 -2.90 -2.77 -2.67 -2.46 -2.43 -1.79 2.90 3.12 3.25 3.47 3.57 3.66 3.74 3.82
T: -3.14 -2.97 -2.92 -2.83 -2.76 -2.50 -2.36 -1.71 2.98 3.00 3.29 3.40 3.59 3.73 3.76 3.77
U: -3.18 -3.00 -2.88 -2.76 -2.66 -2.59 -2.50 -1.71 2.93 3.09 3.40 3.47 3.54 3.70 3.81 3.85
V: -3.15 -3.00 -2.89 -2.73 -2.55 -2.53 -2.44 -1.80 2.81 3.00 3.35 3.43 3.60 3.68 3.75 3.81
0.25 of the way from Γ to X: -3.04 -2.99 -2.84 -2.73 -2.43 -2.38 -2.31 -1.95 1.99 3.05 3.19 3.26 3.54 3.65 3.78 3.94
0.5 of the way from Γ to X: -3.14 -3.01 -2.84 -2.74 -2.44 -2.39 -2.31 -1.82 2.03 3.05 3.18 3.26 3.54 3.64 3.79 3.89
0.75 of the way from Γ to X: -3.22 -3.00 -2.84 -2.73 -2.45 -2.39 -2.30 -1.71 2.07 3.04 3.18 3.25 3.53 3.65 3.78 3.84
0.25 of the way from Y to Γ: -3.21 -2.98 -2.94 -2.70 -2.56 -2.50 -2.40 -1.83 2.81 3.00 3.26 3.34 3.57 3.71 3.81 3.88
0.5 of the way from Y to Γ: -3.16 -2.98 -2.90 -2.77 -2.50 -2.44 -2.37 -1.86 2.58 2.93 3.18 3.31 3.56 3.74 3.79 3.90
0.75 of the way from Y to Γ: -3.07 -2.94 -2.87 -2.76 -2.46 -2.40 -2.33 -1.94 2.15 3.01 3.19 3.27 3.55 3.68 3.78 3.92
0.25 of the way from Γ to Z: -3.06 -3.02 -2.86 -2.71 -2.49 -2.45 -2.33 -1.93 2.15 3.06 3.18 3.29 3.54 3.65 3.80 3.94
0.5 of the way from Γ to Z: -3.19 -3.01 -2.91 -2.71 -2.60 -2.56 -2.36 -1.82 2.55 3.05 3.18 3.34 3.55 3.68 3.79 3.90
0.75 of the way from Γ to Z: -3.19 -2.98 -2.90 -2.80 -2.63 -2.57 -2.44 -1.76 2.86 3.07 3.23 3.39 3.58 3.67 3.78 3.85
0.25 of the way from R to Γ: -3.14 -2.99 -2.92 -2.78 -2.65 -2.48 -2.39 -1.81 2.91 2.98 3.22 3.43 3.60 3.65 3.78 3.85
0.5 of the way from R to Γ: -3.13 -2.97 -2.90 -2.79 -2.59 -2.48 -2.33 -1.86 2.56 3.00 3.20 3.40 3.54 3.65 3.82 3.90
0.75 of the way from R to Γ: -3.06 -2.95 -2.86 -2.75 -2.50 -2.42 -2.32 -1.95 2.15 3.04 3.18 3.32 3.53 3.66 3.79 3.95
0.25 of the way from Γ to T: -3.08 -2.93 -2.86 -2.76 -2.50 -2.41 -2.34 -1.92 2.14 3.05 3.18 3.30 3.53 3.67 3.79 3.95
0.5 of the way from Γ to T: -3.13 -3.00 -2.92 -2.75 -2.61 -2.48 -2.36 -1.80 2.55 3.04 3.20 3.36 3.54 3.69 3.80 3.90
0.75 of the way from Γ to T: -3.16 -3.02 -2.92 -2.79 -2.70 -2.49 -2.38 -1.73 2.91 3.00 3.25 3.39 3.56 3.71 3.77 3.81
0.25 of the way from U to Γ: -3.16 -3.05 -2.87 -2.74 -2.66 -2.58 -2.46 -1.73 2.90 3.09 3.26 3.41 3.58 3.72 3.77 3.83
0.5 of the way from U to Γ: -3.19 -3.02 -2.85 -2.73 -2.63 -2.51 -2.38 -1.79 2.59 3.05 3.17 3.35 3.57 3.69 3.85 3.86
0.75 of the way from U to Γ: -3.09 -3.01 -2.85 -2.71 -2.50 -2.43 -2.34 -1.91 2.15 3.05 3.17 3.30 3.54 3.66 3.80 3.94
0.25 of the way from Γ to V: -3.08 -2.95 -2.87 -2.76 -2.49 -2.40 -2.32 -1.94 2.18 3.01 3.18 3.29 3.55 3.64 3.78 3.93
0.5 of the way from Γ to V: -3.18 -3.00 -2.90 -2.71 -2.53 -2.46 -2.36 -1.86 2.63 2.93 3.16 3.32 3.58 3.64 3.78 3.89
0.75 of the way from Γ to V: -3.21 -3.00 -2.93 -2.64 -2.57 -2.53 -2.41 -1.81 2.83 2.98 3.26 3.35 3.60 3.65 3.73 3.86
The density of states per eV and atom, smeared by 0.1 eV, against the energy in eV from the valence top. An orbital's share counts only what lies in the atoms' spheres. Energies with no states are left out. Columns: total, O p, Mn d, Sn p, up, down.
-8.0: 0.43 0.19 0.01 0.00 0.20 0.23
-7.8: 0.43 0.18 0.01 0.00 0.25 0.18
-7.6: 0.45 0.18 0.01 0.00 0.20 0.24
-7.4: 0.29 0.12 0.00 0.00 0.08 0.21
-7.2: 0.11 0.04 0.00 0.00 0.01 0.10
-7.0: 0.02 0.01 0.00 0.00 0.01 0.01
-6.8: 0.09 0.05 0.01 0.01 0.09 0.00
-6.6: 0.23 0.11 0.01 0.03 0.20 0.03
-6.4: 0.33 0.16 0.01 0.05 0.18 0.15
-6.2: 0.40 0.20 0.02 0.05 0.18 0.21
-6.0: 0.35 0.18 0.02 0.04 0.20 0.15
-5.8: 0.39 0.20 0.02 0.04 0.18 0.20
-5.6: 0.45 0.24 0.02 0.04 0.28 0.17
-5.4: 0.58 0.31 0.04 0.03 0.38 0.19
-5.2: 0.63 0.35 0.04 0.03 0.36 0.28
-5.0: 0.70 0.40 0.05 0.03 0.36 0.35
-4.8: 0.76 0.43 0.06 0.03 0.41 0.35
-4.6: 0.79 0.45 0.07 0.03 0.48 0.31
-4.4: 0.74 0.43 0.07 0.02 0.46 0.28
-4.2: 0.85 0.50 0.09 0.02 0.46 0.39
-4.0: 0.86 0.51 0.09 0.02 0.41 0.45
-3.8: 0.75 0.45 0.08 0.01 0.38 0.37
-3.6: 0.73 0.44 0.08 0.01 0.37 0.37
-3.4: 0.78 0.47 0.09 0.01 0.41 0.38
-3.2: 0.73 0.45 0.07 0.00 0.32 0.41
-3.0: 0.83 0.52 0.08 0.00 0.39 0.45
-2.8: 0.86 0.55 0.09 0.00 0.39 0.47
-2.6: 0.84 0.52 0.10 0.00 0.32 0.52
-2.4: 0.77 0.41 0.19 0.00 0.31 0.46
-2.2: 0.50 0.13 0.30 0.00 0.43 0.08
-2.0: 0.48 0.09 0.31 0.00 0.45 0.03
-1.8: 0.71 0.17 0.36 0.00 0.49 0.22
-1.6: 0.59 0.11 0.38 0.00 0.51 0.07
-1.4: 0.53 0.09 0.37 0.00 0.52 0.00
-1.2: 0.38 0.08 0.26 0.00 0.38 0.00
-1.0: 0.34 0.07 0.22 0.00 0.34 0.00
-0.8: 0.57 0.12 0.36 0.00 0.57 0.00
-0.6: 0.47 0.12 0.28 0.00 0.47 0.00
-0.4: 0.26 0.07 0.15 0.00 0.26 0.00
-0.2: 0.21 0.06 0.12 0.00 0.21 0.00
0.0: 0.17 0.05 0.10 0.00 0.17 0.00
0.2: 0.01 0.00 0.00 0.00 0.01 0.00
1.6: 0.01 0.00 0.00 0.00 0.01 0.00
1.8: 0.01 0.00 0.00 0.00 0.00 0.00
2.0: 0.01 0.00 0.00 0.00 0.00 0.01
2.2: 0.04 0.01 0.00 0.00 0.03 0.01
2.4: 0.09 0.02 0.01 0.00 0.04 0.05
2.6: 0.03 0.01 0.01 0.00 0.00 0.03
2.8: 0.17 0.01 0.10 0.00 0.00 0.17
3.0: 0.37 0.02 0.22 0.00 0.02 0.35
3.2: 0.38 0.03 0.22 0.00 0.05 0.33
3.4: 0.46 0.03 0.28 0.00 0.05 0.41
3.6: 0.58 0.03 0.39 0.00 0.04 0.54
3.8: 0.84 0.04 0.59 0.01 0.03 0.81
4.0: 0.77 0.06 0.50 0.01 0.09 0.68
4.2: 0.81 0.07 0.49 0.01 0.13 0.68
4.4: 0.75 0.08 0.43 0.01 0.16 0.59
4.6: 0.49 0.07 0.23 0.01 0.15 0.34
4.8: 0.39 0.07 0.14 0.01 0.15 0.24
5.0: 0.26 0.04 0.08 0.00 0.09 0.17
5.2: 0.42 0.09 0.08 0.01 0.17 0.25
5.4: 0.51 0.12 0.08 0.01 0.21 0.30
5.6: 0.28 0.06 0.02 0.01 0.19 0.09
5.8: 0.27 0.05 0.03 0.01 0.13 0.14
6.0: 0.35 0.07 0.04 0.01 0.16 0.19
6.2: 0.28 0.05 0.02 0.01 0.14 0.14
6.4: 0.31 0.05 0.01 0.02 0.21 0.09
6.6: 0.31 0.05 0.02 0.02 0.19 0.12
6.8: 0.33 0.05 0.02 0.03 0.18 0.14
7.0: 0.30 0.05 0.02 0.03 0.16 0.14
7.2: 0.29 0.05 0.02 0.03 0.12 0.17
7.4: 0.33 0.06 0.02 0.03 0.13 0.19
7.6: 0.36 0.06 0.02 0.04 0.18 0.17
7.8: 0.33 0.06 0.02 0.03 0.16 0.17
8.0: 0.31 0.06 0.02 0.03 0.14 0.17

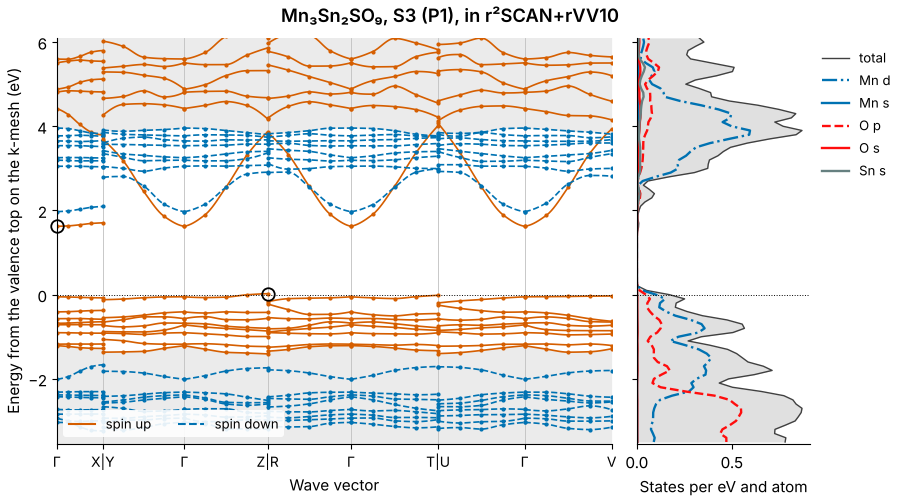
Bands and density of states of S3, in its cell of 15 atoms. The gap is 1.60 eV and indirect. The valence top lies at Z with most weight on Mn d, and the conduction bottom at Γ with most on O s. Dots are calculated levels and lines join them in order of energy; only 16 bands round the valence top were kept for each spin, and any others lie in the grey areas. Rings mark the band edges.

S35, an ordered state that relaxes into another polymorph, has 15 atoms in the cell that was calculated.
Its relaxation, from the learned potential's structure, with the volume in Å³/atom, the pressure in GPa, the largest force in eV/Å and the energy in meV/atom above the last step's:
13.947 +1.14 0.433 +9.77
13.669 +2.40 0.434 +10.56
13.891 +0.06 0.113 +7.63
13.886 -0.06 0.189 +7.35
13.863 -0.34 0.409 +7.08
13.833 -0.24 0.307 +6.87
13.796 -0.41 0.282 +5.93
13.738 -0.61 0.564 +5.35
13.644 -0.46 0.806 +4.43
13.535 -0.13 0.943 +3.97
13.462 +1.64 0.785 +5.79
13.545 +0.15 0.509 +1.01
13.534 +0.21 0.202 +0.40
13.554 -0.05 0.153 +0.10
13.563 -0.06 0.089 +0.10
13.549 +0.03 0.040 +0.01
13.553 +0.07 0.034 0.00
13.556 +0.05 0.015 0.00
Relaxed:
P1; a 5.302, b 5.370, c 8.698, α 89.1, β 72.6, γ 60.7
Mn 0.088 0.447 0.377
Mn 0.366 0.334 0.955
Mn 0.768 0.675 0.775
Sn 0.580 0.712 0.144
Sn 0.930 0.042 0.114
S 0.567 0.284 0.562
O 0.964 0.352 0.977
O 0.720 0.947 0.978
O 0.368 0.711 0.970
O 0.511 0.400 0.243
O 0.169 0.074 0.254
O 0.847 0.755 0.252
O 0.689 0.486 0.587
O 0.215 0.489 0.597
O 0.582 0.122 0.710
Mn has 4 to 6 O at 2.03–2.54 Å; Sn has 6 O at 2.01–2.14 Å; S–O contacts of 1.54–1.56 Å.
By those neighbours, the Mn polyhedra share corners and edges with one another and form sheets; the Sn polyhedra share edges with one another and form sheets. All the bonds between cations and anions together form isolated groups and a three-dimensional network.

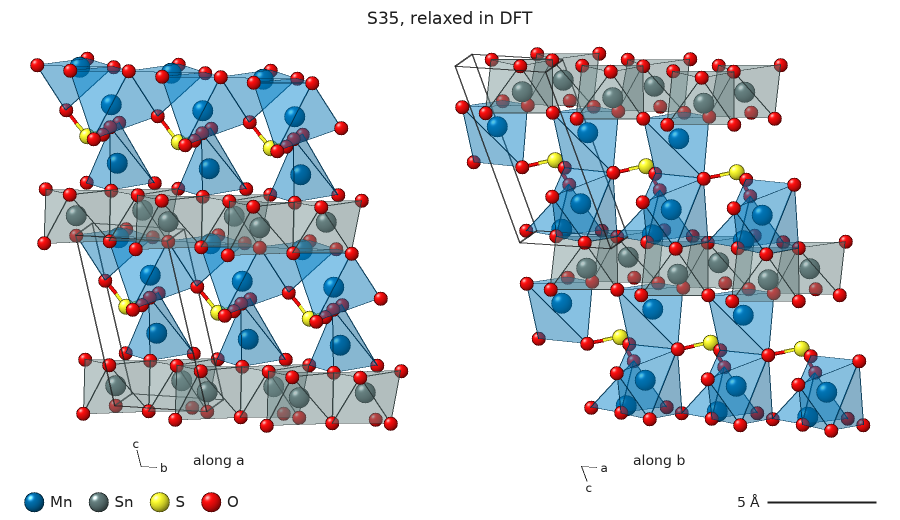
S35, relaxed in DFT, seen along a (left) and along b (right), with its conventional cell outlined. Polyhedra are drawn round Mn and Sn.

Volume 13.56 Å³/atom. Energy +11.9 meV/atom above DFT's lowest, where the learned potential had +15.9 above its own lowest of these.
On the final k-mesh, 5×5×3, the largest force is 0.019 eV/Å.
The gap is 1.60 eV, and the smallest direct one 1.68 eV.
The valence top lies at Z in the up spin, and is 61% Mn d and 34% O p. Its inverse masses along x, y and z are 0.37, 0.09 and 0.59 per electron mass.
The conduction bottom lies at Γ in the up spin, and is 27% O s, 27% O p, 25% Sn s, 10% Mn s and 4% S p. Its inverse masses along x, y and z are 2.80, 2.38 and 0.27 per electron mass.
The net moment's size is 15.00 μB for the 15 atoms, with O 0.05 to 0.07 and Mn 4.35 to 4.44 in the atoms' spheres.
The relaxation and the bands in r²SCAN+rVV10 took 5783 s on 16 CPU cores (AMD EPYC).
The bands nearest the valence top, in eV from it, for the up spin:
Γ: -1.22 -1.18 -0.91 -0.73 -0.69 -0.58 -0.41 -0.06 1.62 4.42 4.80 4.87 5.51 5.58 6.39 6.96
X: -1.28 -1.18 -0.92 -0.73 -0.66 -0.59 -0.38 -0.09 1.70 3.79 4.81 5.12 5.53 5.79 6.41 7.20
Y: -1.38 -1.07 -0.92 -0.88 -0.73 -0.66 -0.55 -0.13 3.68 4.26 4.66 5.29 5.38 6.01 6.28 6.62
Z: -1.42 -1.24 -1.00 -0.87 -0.81 -0.57 -0.43 0.02 3.86 4.17 4.67 5.31 5.85 6.12 6.46 6.60
R: -1.35 -1.26 -0.90 -0.90 -0.82 -0.56 -0.23 -0.17 3.85 4.19 4.66 5.47 5.78 5.97 6.30 6.74
T: -1.34 -1.21 -0.91 -0.85 -0.80 -0.59 -0.46 -0.02 4.01 4.21 4.55 5.26 5.76 5.81 6.54 6.56
U: -1.41 -1.23 -0.89 -0.86 -0.75 -0.58 -0.26 -0.20 4.06 4.12 4.59 5.30 5.62 5.95 6.59 6.84
V: -1.30 -1.21 -0.94 -0.86 -0.73 -0.66 -0.64 -0.04 3.93 4.15 4.59 5.21 5.49 5.63 6.24 6.58
0.25 of the way from Γ to X: -1.24 -1.18 -0.91 -0.73 -0.68 -0.57 -0.41 -0.06 1.63 4.28 4.83 4.93 5.55 5.58 6.40 6.99
0.5 of the way from Γ to X: -1.27 -1.18 -0.91 -0.73 -0.67 -0.57 -0.39 -0.07 1.66 4.04 4.83 5.04 5.55 5.66 6.40 7.06
0.75 of the way from Γ to X: -1.28 -1.18 -0.92 -0.73 -0.66 -0.58 -0.38 -0.08 1.69 3.86 4.81 5.10 5.53 5.75 6.41 7.16
0.25 of the way from Y to Γ: -1.37 -1.10 -0.93 -0.89 -0.77 -0.60 -0.54 -0.11 3.18 4.51 4.70 5.27 5.43 5.88 6.31 6.55
0.5 of the way from Y to Γ: -1.36 -1.16 -0.95 -0.89 -0.75 -0.53 -0.49 -0.08 2.45 4.53 4.84 5.20 5.47 5.63 6.44 6.68
0.75 of the way from Y to Γ: -1.29 -1.18 -0.92 -0.85 -0.69 -0.53 -0.44 -0.06 1.86 4.50 4.69 5.13 5.42 5.60 6.44 6.86
0.25 of the way from Γ to Z: -1.31 -1.17 -0.93 -0.78 -0.71 -0.53 -0.44 -0.08 1.90 4.50 4.82 4.97 5.46 5.74 6.52 6.88
0.5 of the way from Γ to Z: -1.38 -1.19 -0.96 -0.81 -0.76 -0.60 -0.41 -0.06 2.55 4.58 4.82 5.19 5.46 6.13 6.67 6.75
0.75 of the way from Γ to Z: -1.39 -1.23 -1.00 -0.84 -0.79 -0.61 -0.43 -0.01 3.31 4.49 4.70 5.30 5.68 6.29 6.50 6.61
0.25 of the way from R to Γ: -1.31 -1.23 -0.93 -0.84 -0.81 -0.58 -0.36 -0.10 3.32 4.48 4.71 5.34 5.65 6.16 6.33 6.82
0.5 of the way from R to Γ: -1.25 -1.19 -0.93 -0.81 -0.73 -0.58 -0.47 -0.09 2.57 4.58 4.82 5.19 5.42 6.15 6.51 6.58
0.75 of the way from R to Γ: -1.23 -1.18 -0.94 -0.78 -0.65 -0.57 -0.47 -0.08 1.91 4.50 4.76 5.04 5.43 5.79 6.38 6.86
0.25 of the way from Γ to T: -1.24 -1.19 -0.93 -0.76 -0.66 -0.57 -0.48 -0.09 1.90 4.49 4.75 5.08 5.41 5.76 6.43 6.85
0.5 of the way from Γ to T: -1.28 -1.21 -0.93 -0.79 -0.70 -0.60 -0.51 -0.10 2.57 4.46 4.95 5.19 5.42 6.08 6.51 6.75
0.75 of the way from Γ to T: -1.32 -1.19 -0.94 -0.82 -0.76 -0.61 -0.47 -0.06 3.38 4.39 4.74 5.31 5.66 5.97 6.54 6.72
0.25 of the way from U to Γ: -1.38 -1.22 -0.91 -0.84 -0.72 -0.62 -0.33 -0.15 3.38 4.37 4.73 5.33 5.70 5.98 6.60 6.84
0.5 of the way from U to Γ: -1.33 -1.21 -0.94 -0.80 -0.74 -0.59 -0.39 -0.12 2.56 4.46 4.84 5.28 5.46 6.09 6.47 6.84
0.75 of the way from U to Γ: -1.27 -1.18 -0.93 -0.77 -0.71 -0.54 -0.42 -0.09 1.89 4.48 4.78 5.02 5.48 5.74 6.43 6.91
0.25 of the way from Γ to V: -1.31 -1.18 -0.92 -0.84 -0.68 -0.54 -0.43 -0.06 1.88 4.34 4.83 5.08 5.44 5.62 6.47 6.87
0.5 of the way from Γ to V: -1.38 -1.20 -0.96 -0.86 -0.74 -0.57 -0.49 -0.05 2.54 4.25 4.95 5.18 5.45 5.75 6.53 6.72
0.75 of the way from Γ to V: -1.37 -1.18 -0.95 -0.86 -0.75 -0.65 -0.58 -0.04 3.36 4.24 4.75 5.28 5.50 5.67 6.36 6.62
The bands nearest the valence top, in eV from it, for the down spin:
Γ: -3.04 -2.94 -2.84 -2.73 -2.43 -2.39 -2.31 -2.02 1.97 3.05 3.19 3.25 3.54 3.65 3.77 3.95
X: -3.24 -3.00 -2.84 -2.74 -2.45 -2.40 -2.31 -1.67 2.09 3.03 3.18 3.24 3.52 3.65 3.76 3.82
Y: -3.16 -3.03 -2.94 -2.67 -2.58 -2.55 -2.42 -1.83 2.78 3.04 3.35 3.42 3.57 3.59 3.85 3.91
Z: -3.20 -2.99 -2.88 -2.82 -2.60 -2.57 -2.52 -1.75 2.90 3.07 3.36 3.40 3.57 3.67 3.73 3.80
R: -3.13 -3.00 -2.91 -2.77 -2.67 -2.47 -2.43 -1.80 2.90 3.11 3.25 3.46 3.57 3.65 3.74 3.82
T: -3.14 -2.97 -2.93 -2.83 -2.76 -2.50 -2.37 -1.72 2.99 3.00 3.29 3.40 3.59 3.73 3.76 3.77
U: -3.18 -3.01 -2.89 -2.76 -2.66 -2.59 -2.51 -1.72 2.92 3.08 3.40 3.47 3.54 3.69 3.81 3.84
V: -3.15 -3.00 -2.89 -2.74 -2.55 -2.54 -2.44 -1.81 2.81 3.00 3.34 3.42 3.60 3.67 3.75 3.81
0.25 of the way from Γ to X: -3.04 -3.00 -2.84 -2.74 -2.43 -2.39 -2.31 -1.95 1.98 3.05 3.19 3.25 3.54 3.65 3.77 3.94
0.5 of the way from Γ to X: -3.15 -3.02 -2.84 -2.75 -2.44 -2.39 -2.31 -1.82 2.02 3.05 3.18 3.25 3.54 3.64 3.78 3.89
0.75 of the way from Γ to X: -3.23 -3.01 -2.84 -2.74 -2.45 -2.40 -2.31 -1.71 2.07 3.04 3.18 3.25 3.53 3.64 3.78 3.84
0.25 of the way from Y to Γ: -3.22 -2.99 -2.94 -2.70 -2.56 -2.51 -2.41 -1.83 2.80 3.00 3.26 3.34 3.56 3.71 3.81 3.88
0.5 of the way from Y to Γ: -3.16 -2.98 -2.90 -2.78 -2.51 -2.44 -2.37 -1.87 2.58 2.93 3.18 3.31 3.56 3.74 3.79 3.90
0.75 of the way from Y to Γ: -3.07 -2.95 -2.88 -2.77 -2.47 -2.40 -2.33 -1.95 2.15 3.01 3.19 3.27 3.55 3.68 3.78 3.92
0.25 of the way from Γ to Z: -3.07 -3.02 -2.87 -2.72 -2.49 -2.46 -2.33 -1.93 2.15 3.06 3.18 3.28 3.54 3.65 3.79 3.94
0.5 of the way from Γ to Z: -3.20 -3.02 -2.92 -2.72 -2.60 -2.56 -2.36 -1.82 2.54 3.06 3.18 3.34 3.55 3.67 3.79 3.89
0.75 of the way from Γ to Z: -3.19 -2.98 -2.91 -2.80 -2.63 -2.57 -2.44 -1.76 2.86 3.06 3.23 3.39 3.57 3.66 3.78 3.84
0.25 of the way from R to Γ: -3.15 -2.99 -2.93 -2.79 -2.65 -2.48 -2.39 -1.81 2.91 2.98 3.21 3.43 3.59 3.64 3.78 3.85
0.5 of the way from R to Γ: -3.14 -2.98 -2.90 -2.79 -2.60 -2.49 -2.34 -1.87 2.55 3.00 3.20 3.40 3.54 3.65 3.82 3.89
0.75 of the way from R to Γ: -3.06 -2.96 -2.86 -2.76 -2.51 -2.43 -2.32 -1.95 2.15 3.04 3.17 3.32 3.53 3.65 3.79 3.95
0.25 of the way from Γ to T: -3.08 -2.94 -2.87 -2.77 -2.50 -2.41 -2.34 -1.92 2.14 3.06 3.18 3.29 3.53 3.67 3.79 3.94
0.5 of the way from Γ to T: -3.14 -3.00 -2.92 -2.75 -2.61 -2.48 -2.36 -1.81 2.55 3.04 3.20 3.36 3.53 3.68 3.80 3.89
0.75 of the way from Γ to T: -3.17 -3.02 -2.92 -2.79 -2.70 -2.49 -2.38 -1.74 2.91 3.01 3.25 3.39 3.57 3.71 3.77 3.81
0.25 of the way from U to Γ: -3.16 -3.06 -2.88 -2.74 -2.67 -2.58 -2.47 -1.74 2.90 3.08 3.26 3.41 3.58 3.72 3.76 3.83
0.5 of the way from U to Γ: -3.20 -3.02 -2.86 -2.73 -2.63 -2.52 -2.38 -1.79 2.58 3.05 3.16 3.35 3.57 3.68 3.85 3.85
0.75 of the way from U to Γ: -3.10 -3.01 -2.86 -2.72 -2.51 -2.43 -2.34 -1.92 2.15 3.05 3.17 3.29 3.54 3.66 3.80 3.94
0.25 of the way from Γ to V: -3.08 -2.96 -2.87 -2.77 -2.49 -2.40 -2.32 -1.95 2.17 3.00 3.17 3.28 3.55 3.64 3.78 3.92
0.5 of the way from Γ to V: -3.18 -3.01 -2.91 -2.71 -2.53 -2.46 -2.36 -1.86 2.63 2.93 3.16 3.32 3.57 3.64 3.77 3.88
0.75 of the way from Γ to V: -3.21 -3.01 -2.93 -2.64 -2.57 -2.53 -2.42 -1.82 2.83 2.98 3.26 3.35 3.60 3.64 3.72 3.85
The density of states per eV and atom, smeared by 0.1 eV, against the energy in eV from the valence top. An orbital's share counts only what lies in the atoms' spheres. Energies with no states are left out. Columns: total, O p, Mn d, Sn p, up, down.
-8.0: 0.43 0.19 0.01 0.00 0.20 0.23
-7.8: 0.43 0.18 0.01 0.00 0.25 0.18
-7.6: 0.45 0.18 0.01 0.00 0.20 0.24
-7.4: 0.29 0.11 0.00 0.00 0.08 0.21
-7.2: 0.11 0.04 0.00 0.00 0.01 0.10
-7.0: 0.02 0.01 0.00 0.00 0.01 0.01
-6.8: 0.10 0.05 0.01 0.01 0.10 0.00
-6.6: 0.23 0.11 0.01 0.03 0.20 0.03
-6.4: 0.33 0.17 0.01 0.05 0.18 0.15
-6.2: 0.40 0.20 0.02 0.05 0.18 0.21
-6.0: 0.35 0.18 0.02 0.04 0.20 0.15
-5.8: 0.39 0.20 0.02 0.04 0.18 0.20
-5.6: 0.45 0.24 0.02 0.04 0.28 0.17
-5.4: 0.58 0.31 0.04 0.03 0.38 0.19
-5.2: 0.63 0.35 0.04 0.03 0.36 0.27
-5.0: 0.70 0.40 0.05 0.03 0.36 0.35
-4.8: 0.76 0.44 0.06 0.03 0.41 0.35
-4.6: 0.79 0.45 0.07 0.03 0.48 0.31
-4.4: 0.74 0.43 0.07 0.02 0.46 0.28
-4.2: 0.86 0.50 0.09 0.02 0.46 0.39
-4.0: 0.85 0.51 0.09 0.02 0.41 0.44
-3.8: 0.75 0.45 0.08 0.01 0.39 0.37
-3.6: 0.74 0.44 0.08 0.01 0.37 0.37
-3.4: 0.78 0.47 0.09 0.01 0.40 0.38
-3.2: 0.73 0.45 0.07 0.00 0.31 0.41
-3.0: 0.83 0.52 0.08 0.00 0.39 0.44
-2.8: 0.86 0.55 0.09 0.00 0.39 0.47
-2.6: 0.84 0.52 0.10 0.00 0.32 0.52
-2.4: 0.76 0.40 0.18 0.00 0.30 0.46
-2.2: 0.50 0.12 0.30 0.00 0.43 0.07
-2.0: 0.49 0.09 0.32 0.00 0.46 0.04
-1.8: 0.72 0.18 0.37 0.00 0.49 0.23
-1.6: 0.59 0.11 0.38 0.00 0.52 0.07
-1.4: 0.52 0.09 0.36 0.00 0.52 0.00
-1.2: 0.37 0.08 0.25 0.00 0.37 0.00
-1.0: 0.35 0.07 0.22 0.00 0.35 0.00
-0.8: 0.58 0.13 0.36 0.00 0.58 0.00
-0.6: 0.46 0.11 0.27 0.00 0.46 0.00
-0.4: 0.26 0.07 0.15 0.00 0.26 0.00
-0.2: 0.21 0.06 0.13 0.00 0.21 0.00
0.0: 0.16 0.05 0.09 0.00 0.16 0.00
0.2: 0.01 0.00 0.00 0.00 0.01 0.00
1.6: 0.01 0.00 0.00 0.00 0.01 0.00
1.8: 0.01 0.00 0.00 0.00 0.00 0.00
2.0: 0.01 0.00 0.00 0.00 0.00 0.01
2.2: 0.04 0.01 0.00 0.00 0.04 0.01
2.4: 0.09 0.02 0.01 0.00 0.04 0.05
2.6: 0.03 0.01 0.01 0.00 0.00 0.03
2.8: 0.17 0.01 0.10 0.00 0.00 0.17
3.0: 0.37 0.02 0.22 0.00 0.02 0.35
3.2: 0.38 0.03 0.22 0.00 0.05 0.33
3.4: 0.46 0.03 0.28 0.00 0.05 0.41
3.6: 0.59 0.03 0.39 0.00 0.04 0.55
3.8: 0.84 0.04 0.60 0.01 0.03 0.82
4.0: 0.77 0.06 0.50 0.01 0.09 0.68
4.2: 0.82 0.07 0.50 0.01 0.13 0.69
4.4: 0.74 0.08 0.42 0.01 0.16 0.58
4.6: 0.48 0.07 0.22 0.01 0.15 0.33
4.8: 0.39 0.07 0.14 0.01 0.15 0.24
5.0: 0.25 0.04 0.08 0.00 0.09 0.16
5.2: 0.43 0.09 0.08 0.01 0.17 0.26
5.4: 0.51 0.12 0.08 0.01 0.21 0.29
5.6: 0.28 0.06 0.02 0.01 0.19 0.09
5.8: 0.26 0.05 0.03 0.01 0.13 0.14
6.0: 0.36 0.07 0.04 0.01 0.17 0.19
6.2: 0.27 0.05 0.02 0.01 0.14 0.14
6.4: 0.31 0.05 0.01 0.02 0.22 0.09
6.6: 0.30 0.05 0.02 0.02 0.18 0.12
6.8: 0.34 0.05 0.02 0.03 0.19 0.15
7.0: 0.29 0.05 0.02 0.03 0.15 0.14
7.2: 0.29 0.05 0.02 0.03 0.13 0.17
7.4: 0.33 0.06 0.02 0.03 0.13 0.19
7.6: 0.36 0.06 0.02 0.04 0.19 0.17
7.8: 0.33 0.06 0.02 0.04 0.16 0.18
8.0: 0.31 0.06 0.02 0.03 0.15 0.16

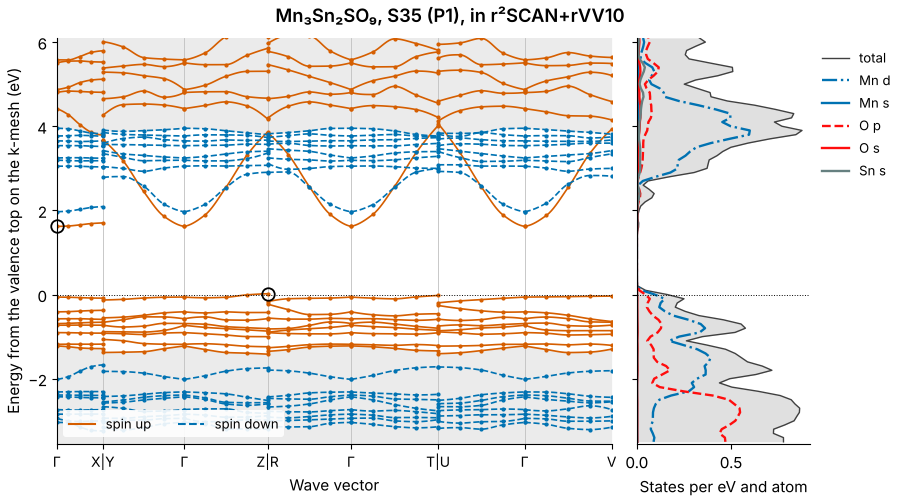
Bands and density of states of S35, in its cell of 15 atoms. The gap is 1.60 eV and indirect. The valence top lies at Z with most weight on Mn d, and the conduction bottom at Γ with most on O s. Dots are calculated levels and lines join them in order of energy; only 16 bands round the valence top were kept for each spin, and any others lie in the grey areas. Rings mark the band edges.

S4, an ordered state, has 60 atoms in the cell that was calculated.
Its relaxation, from the learned potential's structure, with the volume in Å³/atom, the pressure in GPa, the largest force in eV/Å and the energy in meV/atom above the last step's:
12.416 +1.58 0.425 +1.54
12.466 +0.39 0.142 +0.18
12.476 -0.05 0.079 +0.06
12.479 -0.05 0.030 0.00
Relaxed:
P1; a 5.364, b 8.705, c 16.097, α 94.2, β 92.7, γ 90.3
Mn 0.663 0.345 0.750
Mn 0.975 0.958 0.593
Mn 0.668 0.050 0.908
Mn 0.991 0.660 0.754
Mn 0.522 0.545 0.596
Mn 0.142 0.458 0.908
Mn 0.093 0.374 0.241
Mn 0.693 0.983 0.089
Mn 0.214 0.012 0.409
Mn 0.598 0.617 0.250
Mn 0.154 0.580 0.090
Mn 0.690 0.424 0.408
Sn 0.150 0.844 0.930
Sn 0.647 0.659 0.920
Sn 0.001 0.343 0.582
Sn 0.497 0.158 0.577
Sn 0.711 0.810 0.428
Sn 0.209 0.627 0.414
Sn 0.673 0.373 0.077
Sn 0.171 0.189 0.065
S 0.160 0.146 0.800
S 0.484 0.854 0.703
S 0.697 0.112 0.303
S 0.206 0.896 0.197
O 0.846 0.497 0.666
O 0.151 0.141 0.522
O 0.504 0.858 0.982
O 0.807 0.508 0.838
O 0.483 0.519 0.001
O 0.299 0.663 0.856
O 0.979 0.018 0.996
O 0.657 0.326 0.517
O 0.344 0.346 0.646
O 0.981 0.679 0.992
O 0.737 0.818 0.666
O 0.323 0.291 0.825
O 0.322 0.709 0.677
O 0.906 0.183 0.836
O 0.813 0.177 0.653
O 0.353 0.975 0.649
O 0.286 0.028 0.858
O 0.837 0.827 0.853
O 0.345 0.370 0.142
O 0.990 0.363 0.008
O 0.060 0.818 0.482
O 0.362 0.486 0.322
O 0.075 0.470 0.485
O 0.862 0.633 0.350
O 0.639 0.980 0.512
O 0.508 0.180 0.013
O 0.849 0.519 0.167
O 0.544 0.633 0.484
O 0.356 0.747 0.174
O 0.865 0.258 0.322
O 0.949 0.859 0.159
O 0.472 0.151 0.354
O 0.879 0.202 0.140
O 0.330 0.011 0.139
O 0.852 0.990 0.352
O 0.392 0.808 0.358
Mn has 4 to 6 O at 2.02–2.45 Å; Sn has 6 O at 1.98–2.21 Å; S–O contacts of 1.51–1.59 Å.
By those neighbours, the Mn polyhedra share corners, edges and faces with one another and form a three-dimensional network; the Sn polyhedra share corners and edges with one another and form sheets. All the bonds between cations and anions together form isolated groups and a three-dimensional network.

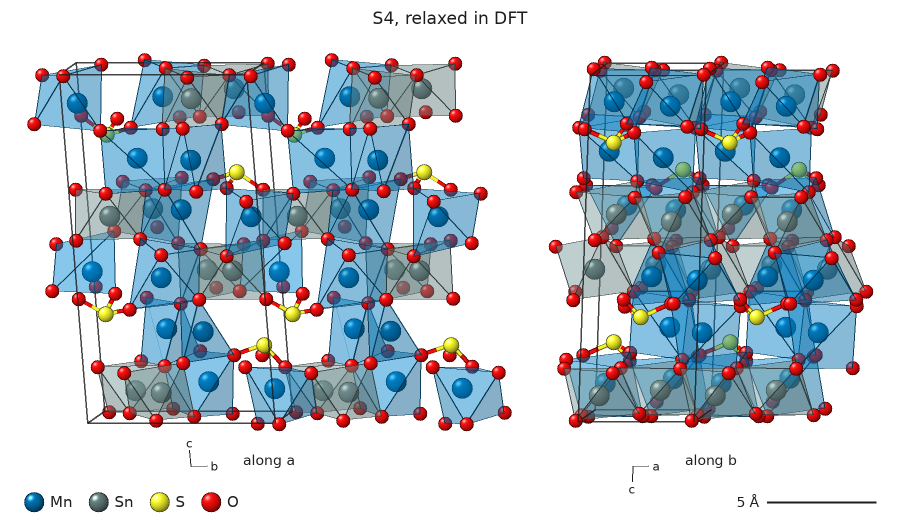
S4, relaxed in DFT, seen along a (left) and along b (right), with its conventional cell outlined. Polyhedra are drawn round Mn and Sn.

Volume 12.48 Å³/atom. Energy +10.8 meV/atom above DFT's lowest, where the learned potential had +10.4 above its own lowest of these.
On the final k-mesh, 5×3×2, the largest force is 0.036 eV/Å.
The gap is 1.50 eV, and the smallest direct one 1.51 eV.
The valence top lies at k = (0.000, 0.333, 0.000) in the calculated cell's axes in the up spin, and is 64% Mn d and 33% O p. Its inverse masses along x, y and z are 0.10, 0.05 and 0.07 per electron mass.
The conduction bottom lies at k = (0.000, 0.000, 0.000) in the calculated cell's axes in the up spin, and is 28% O p, 26% O s, 24% Sn s, 9% Mn s and 6% Mn d. Its inverse masses along x, y and z are 2.18, 1.82 and 1.04 per electron mass.
The net moment's size is 60.00 μB for the 60 atoms, with O 0.02 to 0.12 and Mn 4.39 to 4.42 in the atoms' spheres.
The relaxation and the bands in r²SCAN+rVV10 took 26146 s on 16 CPU cores (AMD EPYC).
The density of states per eV and atom, smeared by 0.1 eV, against the energy in eV from the valence top. An orbital's share counts only what lies in the atoms' spheres. Energies with no states are left out. Columns: total, O p, Mn d, Sn p, up, down.
-8.0: 0.24 0.10 0.00 0.00 0.12 0.13
-7.8: 0.29 0.12 0.01 0.00 0.18 0.11
-7.6: 0.32 0.13 0.01 0.00 0.15 0.16
-7.4: 0.24 0.10 0.00 0.00 0.09 0.15
-7.2: 0.11 0.05 0.00 0.00 0.02 0.10
-7.0: 0.05 0.02 0.00 0.00 0.02 0.02
-6.8: 0.19 0.10 0.01 0.02 0.19 0.00
-6.6: 0.36 0.18 0.02 0.04 0.26 0.10
-6.4: 0.49 0.25 0.02 0.05 0.25 0.24
-6.2: 0.50 0.27 0.02 0.04 0.26 0.24
-6.0: 0.50 0.27 0.02 0.03 0.27 0.23
-5.8: 0.46 0.26 0.02 0.03 0.23 0.23
-5.6: 0.49 0.28 0.02 0.03 0.24 0.25
-5.4: 0.52 0.29 0.03 0.03 0.31 0.22
-5.2: 0.55 0.30 0.04 0.03 0.33 0.22
-5.0: 0.61 0.34 0.05 0.03 0.36 0.25
-4.8: 0.68 0.38 0.07 0.02 0.41 0.26
-4.6: 0.74 0.42 0.08 0.02 0.45 0.29
-4.4: 0.81 0.47 0.08 0.02 0.46 0.34
-4.2: 0.90 0.53 0.09 0.02 0.48 0.42
-4.0: 0.85 0.52 0.08 0.02 0.43 0.42
-3.8: 0.84 0.52 0.08 0.01 0.43 0.41
-3.6: 0.82 0.51 0.07 0.01 0.39 0.43
-3.4: 0.79 0.50 0.07 0.01 0.35 0.43
-3.2: 0.82 0.53 0.07 0.01 0.38 0.44
-3.0: 0.77 0.50 0.06 0.01 0.30 0.47
-2.8: 0.65 0.43 0.05 0.00 0.16 0.49
-2.6: 0.55 0.33 0.07 0.00 0.19 0.36
-2.4: 0.44 0.18 0.16 0.00 0.26 0.18
-2.2: 0.72 0.14 0.44 0.00 0.57 0.15
-2.0: 0.94 0.17 0.60 0.00 0.80 0.14
-1.8: 0.76 0.15 0.47 0.00 0.66 0.09
-1.6: 0.48 0.09 0.32 0.00 0.46 0.02
-1.4: 0.37 0.07 0.25 0.00 0.37 0.00
-1.2: 0.35 0.07 0.23 0.00 0.35 0.00
-1.0: 0.26 0.06 0.17 0.00 0.26 0.00
-0.8: 0.31 0.07 0.20 0.00 0.31 0.00
-0.6: 0.34 0.08 0.21 0.00 0.34 0.00
-0.4: 0.34 0.09 0.21 0.00 0.34 0.00
-0.2: 0.28 0.08 0.16 0.00 0.28 0.00
0.0: 0.17 0.05 0.10 0.00 0.17 0.00
0.2: 0.01 0.00 0.01 0.00 0.01 0.00
1.6: 0.01 0.00 0.00 0.00 0.01 0.00
1.8: 0.02 0.00 0.00 0.00 0.01 0.01
2.0: 0.04 0.01 0.00 0.00 0.02 0.02
2.2: 0.06 0.01 0.01 0.00 0.03 0.03
2.4: 0.06 0.01 0.01 0.00 0.02 0.04
2.6: 0.11 0.02 0.04 0.00 0.02 0.09
2.8: 0.21 0.02 0.09 0.00 0.02 0.19
3.0: 0.32 0.03 0.15 0.00 0.06 0.26
3.2: 0.53 0.04 0.30 0.00 0.06 0.47
3.4: 0.69 0.04 0.44 0.00 0.05 0.64
3.6: 0.75 0.05 0.49 0.01 0.08 0.67
3.8: 0.74 0.06 0.46 0.01 0.11 0.62
4.0: 0.64 0.06 0.38 0.01 0.12 0.52
4.2: 0.69 0.08 0.38 0.01 0.16 0.53
4.4: 0.66 0.08 0.35 0.01 0.16 0.50
4.6: 0.57 0.07 0.30 0.01 0.13 0.43
4.8: 0.50 0.07 0.23 0.01 0.13 0.36
5.0: 0.42 0.07 0.16 0.01 0.12 0.29
5.2: 0.32 0.06 0.10 0.01 0.10 0.22
5.4: 0.28 0.06 0.05 0.01 0.12 0.16
5.6: 0.24 0.05 0.03 0.01 0.11 0.13
5.8: 0.27 0.05 0.02 0.02 0.15 0.13
6.0: 0.24 0.04 0.01 0.02 0.15 0.08
6.2: 0.24 0.04 0.01 0.02 0.15 0.10
6.4: 0.25 0.04 0.02 0.03 0.14 0.12
6.6: 0.29 0.05 0.02 0.04 0.16 0.13
6.8: 0.30 0.05 0.02 0.04 0.17 0.13
7.0: 0.32 0.06 0.02 0.04 0.15 0.16
7.2: 0.29 0.05 0.01 0.03 0.14 0.15
7.4: 0.31 0.06 0.02 0.04 0.15 0.16
7.6: 0.31 0.06 0.02 0.04 0.15 0.17

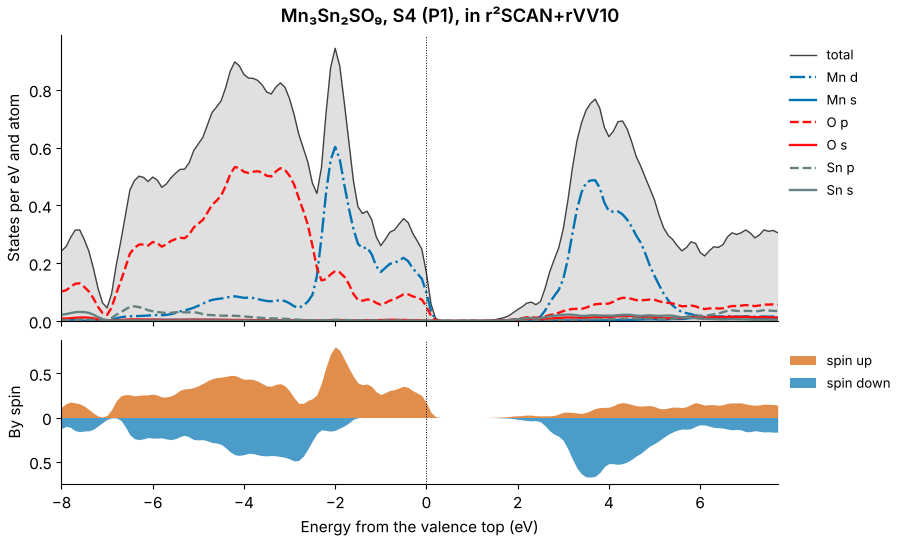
Density of states of S4, smeared by 0.1 eV. The gap on the k-mesh is 1.50 eV. The valence top has most weight on Mn d, and the conduction bottom on O p. No bands along a path were calculated for this cell of 60 atoms.

S5, an ordered state, has 60 atoms in the cell that was calculated.
Its relaxation, from the learned potential's structure, with the volume in Å³/atom, the pressure in GPa, the largest force in eV/Å and the energy in meV/atom above the last step's:
12.347 +1.60 0.443 +1.58
12.398 +0.07 0.035 0.00
Relaxed:
P1; a 8.450, b 8.725, c 10.662, α 90.8, β 107.7, γ 96.0
Mn 0.510 0.635 0.363
Mn 0.815 0.039 0.134
Mn 0.177 0.987 0.219
Mn 0.485 0.380 0.106
Mn 0.817 0.438 0.392
Mn 0.183 0.572 0.487
Mn 0.509 0.615 0.869
Mn 0.839 0.040 0.640
Mn 0.182 0.788 0.727
Mn 0.505 0.332 0.576
Mn 0.821 0.440 0.897
Mn 0.189 0.582 0.004
Sn 0.136 0.187 0.475
Sn 0.158 0.369 0.224
Sn 0.840 0.648 0.146
Sn 0.869 0.835 0.405
Sn 0.134 0.185 0.961
Sn 0.155 0.384 0.725
Sn 0.819 0.644 0.642
Sn 0.856 0.833 0.902
S 0.390 0.908 0.023
S 0.597 0.118 0.331
S 0.403 0.910 0.523
S 0.602 0.121 0.830
O 0.719 0.643 0.289
O 0.976 0.665 0.015
O 0.031 0.173 0.274
O 0.343 0.525 0.192
O 0.000 0.511 0.273
O 0.290 0.377 0.421
O 0.996 0.013 0.022
O 0.970 0.848 0.256
O 0.660 0.492 0.023
O 0.023 0.358 0.027
O 0.648 0.265 0.264
O 0.342 0.755 0.439
O 0.673 0.161 0.478
O 0.310 0.860 0.127
O 0.711 0.813 0.022
O 0.708 0.003 0.293
O 0.289 0.024 0.429
O 0.286 0.207 0.151
O 0.698 0.646 0.783
O 0.995 0.681 0.532
O 0.021 0.193 0.769
O 0.305 0.253 0.651
O 0.984 0.515 0.770
O 0.289 0.383 0.925
O 0.995 0.016 0.523
O 0.960 0.841 0.755
O 0.656 0.489 0.510
O 0.017 0.361 0.524
O 0.657 0.267 0.762
O 0.344 0.753 0.931
O 0.686 0.163 0.975
O 0.337 0.897 0.637
O 0.708 0.808 0.513
O 0.709 0.002 0.788
O 0.277 0.011 0.925
O 0.294 0.580 0.702
Mn has 4 to 6 O at 2.02–2.48 Å (uncounted ones from 2.57); Sn has 6 O at 1.98–2.21 Å; S–O contacts of 1.49–1.60 Å.
By those neighbours, the Mn polyhedra share corners, edges and faces with one another and form a three-dimensional network; the Sn polyhedra share corners and edges with one another and form sheets. All the bonds between cations and anions together form isolated groups and a three-dimensional network.

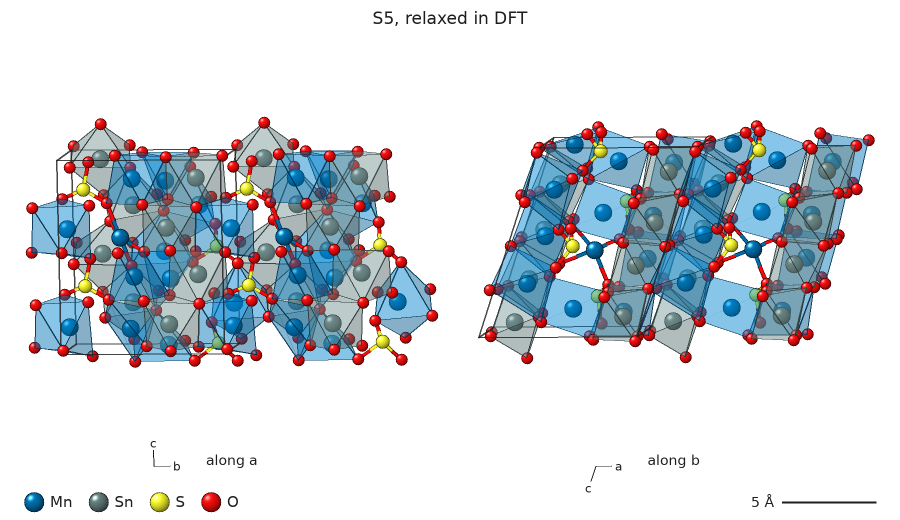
S5, relaxed in DFT, seen along a (left) and along b (right), with its conventional cell outlined. Polyhedra are drawn round Mn and Sn where four to nine neighbours enclose it.

Volume 12.40 Å³/atom. Energy +10.9 meV/atom above DFT's lowest, where the learned potential had +11.7 above its own lowest of these.
On the final k-mesh, 3×3×3, the largest force is 0.034 eV/Å.
The gap is 1.46 eV, and the smallest direct one 1.48 eV.
The valence top lies at k = (-0.333, 0.000, 0.333) in the calculated cell's axes in the up spin, and is 63% Mn d and 32% O p. Its inverse masses along x, y and z are 0.02, 0.10 and 0.04 per electron mass.
The conduction bottom lies at k = (0.000, 0.000, 0.000) in the calculated cell's axes in the up spin, and is 29% O p, 25% O s, 23% Sn s, 9% Mn s and 8% Mn d. Its inverse masses along x, y and z are 1.13, 1.68 and 2.07 per electron mass.
The net moment's size is 60.00 μB for the 60 atoms, with O 0.01 to 0.12 and Mn 4.39 to 4.42 in the atoms' spheres.
The relaxation and the bands in r²SCAN+rVV10 took 25651 s on 16 CPU cores (AMD EPYC).
The density of states per eV and atom, smeared by 0.1 eV, against the energy in eV from the valence top. An orbital's share counts only what lies in the atoms' spheres. Energies with no states are left out. Columns: total, O p, Mn d, Sn p, up, down.
-8.0: 0.27 0.11 0.00 0.00 0.13 0.14
-7.8: 0.28 0.12 0.01 0.00 0.17 0.12
-7.6: 0.30 0.12 0.00 0.00 0.14 0.15
-7.4: 0.26 0.11 0.00 0.00 0.11 0.14
-7.2: 0.13 0.06 0.00 0.00 0.01 0.12
-7.0: 0.04 0.02 0.00 0.00 0.03 0.01
-6.8: 0.18 0.09 0.01 0.02 0.18 0.00
-6.6: 0.37 0.19 0.02 0.04 0.28 0.09
-6.4: 0.52 0.27 0.02 0.05 0.29 0.23
-6.2: 0.55 0.29 0.02 0.05 0.26 0.29
-6.0: 0.51 0.28 0.02 0.04 0.24 0.27
-5.8: 0.46 0.26 0.02 0.03 0.23 0.23
-5.6: 0.50 0.28 0.03 0.03 0.28 0.22
-5.4: 0.52 0.28 0.03 0.03 0.30 0.22
-5.2: 0.57 0.31 0.05 0.03 0.34 0.24
-5.0: 0.64 0.35 0.06 0.03 0.39 0.25
-4.8: 0.67 0.37 0.07 0.02 0.40 0.26
-4.6: 0.71 0.40 0.07 0.02 0.42 0.29
-4.4: 0.79 0.46 0.08 0.02 0.44 0.35
-4.2: 0.82 0.49 0.08 0.02 0.44 0.38
-4.0: 0.84 0.51 0.08 0.01 0.43 0.41
-3.8: 0.88 0.54 0.08 0.01 0.44 0.44
-3.6: 0.88 0.56 0.08 0.01 0.41 0.47
-3.4: 0.84 0.53 0.07 0.01 0.39 0.44
-3.2: 0.79 0.51 0.07 0.01 0.38 0.42
-3.0: 0.75 0.49 0.06 0.01 0.27 0.48
-2.8: 0.63 0.42 0.05 0.00 0.15 0.48
-2.6: 0.56 0.31 0.11 0.00 0.23 0.33
-2.4: 0.49 0.16 0.22 0.00 0.36 0.13
-2.2: 0.73 0.14 0.47 0.00 0.62 0.10
-2.0: 0.85 0.17 0.52 0.00 0.69 0.16
-1.8: 0.80 0.17 0.49 0.00 0.68 0.12
-1.6: 0.55 0.11 0.36 0.00 0.53 0.02
-1.4: 0.35 0.07 0.23 0.00 0.35 0.00
-1.2: 0.24 0.05 0.15 0.00 0.24 0.00
-1.0: 0.21 0.04 0.13 0.00 0.21 0.00
-0.8: 0.27 0.06 0.17 0.00 0.27 0.00
-0.6: 0.37 0.09 0.23 0.00 0.37 0.00
-0.4: 0.38 0.10 0.23 0.00 0.38 0.00
-0.2: 0.26 0.08 0.16 0.00 0.26 0.00
0.0: 0.14 0.04 0.08 0.00 0.14 0.00
0.2: 0.01 0.00 0.00 0.00 0.01 0.00
1.6: 0.01 0.00 0.00 0.00 0.01 0.00
1.8: 0.03 0.00 0.00 0.00 0.02 0.01
2.0: 0.04 0.01 0.00 0.00 0.02 0.02
2.2: 0.05 0.01 0.00 0.00 0.02 0.03
2.4: 0.06 0.01 0.01 0.00 0.02 0.05
2.6: 0.16 0.02 0.06 0.00 0.02 0.14
2.8: 0.30 0.03 0.14 0.00 0.04 0.26
3.0: 0.41 0.04 0.21 0.00 0.04 0.36
3.2: 0.52 0.04 0.31 0.00 0.05 0.47
3.4: 0.66 0.05 0.41 0.00 0.07 0.59
3.6: 0.76 0.06 0.48 0.01 0.10 0.66
3.8: 0.71 0.06 0.46 0.01 0.09 0.62
4.0: 0.63 0.06 0.39 0.01 0.10 0.52
4.2: 0.62 0.08 0.32 0.01 0.16 0.46
4.4: 0.59 0.08 0.30 0.01 0.15 0.44
4.6: 0.54 0.07 0.30 0.01 0.10 0.43
4.8: 0.50 0.07 0.23 0.01 0.14 0.36
5.0: 0.41 0.08 0.13 0.01 0.16 0.25
5.2: 0.33 0.07 0.09 0.01 0.12 0.21
5.4: 0.27 0.06 0.06 0.01 0.12 0.15
5.6: 0.25 0.05 0.03 0.01 0.12 0.13
5.8: 0.29 0.05 0.03 0.02 0.15 0.14
6.0: 0.26 0.05 0.02 0.02 0.15 0.11
6.2: 0.26 0.04 0.02 0.02 0.15 0.10
6.4: 0.27 0.04 0.02 0.03 0.15 0.12
6.6: 0.30 0.05 0.02 0.04 0.15 0.15
6.8: 0.29 0.05 0.02 0.03 0.16 0.14
7.0: 0.29 0.05 0.01 0.03 0.14 0.15
7.2: 0.28 0.05 0.01 0.03 0.14 0.14
7.4: 0.30 0.06 0.01 0.04 0.14 0.16
7.6: 0.28 0.05 0.01 0.03 0.13 0.15
7.8: 0.28 0.05 0.01 0.03 0.13 0.15

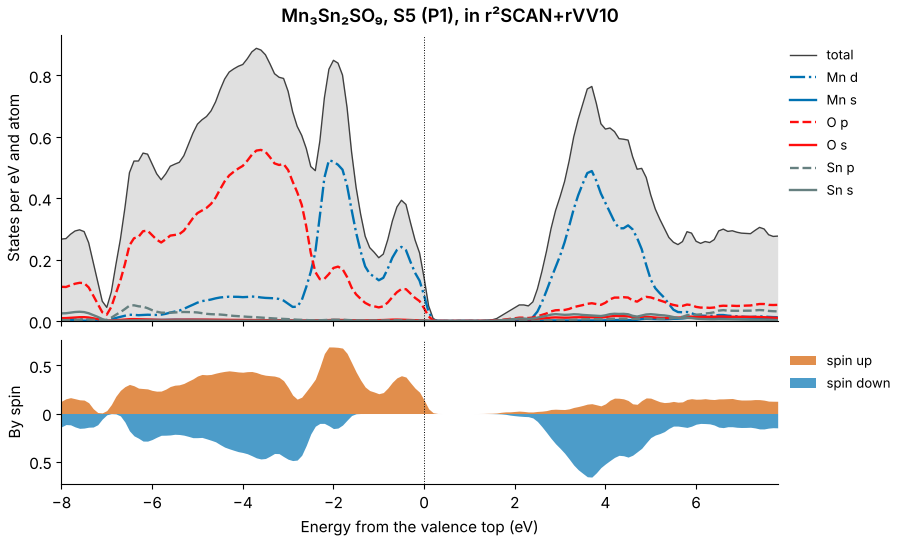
Density of states of S5, smeared by 0.1 eV. The gap on the k-mesh is 1.46 eV. The valence top has most weight on Mn d, and the conduction bottom on O p. No bands along a path were calculated for this cell of 60 atoms.

S6, an ordered state, has 60 atoms in the cell that was calculated.
Relaxed:
P1; a 5.310, b 11.917, c 13.488, α 94.8, β 101.2, γ 102.4
Mn 0.190 0.903 0.831
Mn 0.964 0.660 0.650
Mn 0.398 0.654 0.463
Mn 0.691 0.150 0.589
Mn 0.485 0.937 0.411
Mn 0.893 0.914 0.221
Mn 0.191 0.403 0.337
Mn 0.969 0.168 0.148
Mn 0.392 0.161 0.976
Mn 0.687 0.651 0.095
Mn 0.470 0.416 0.900
Mn 0.892 0.411 0.733
Sn 0.561 0.845 0.645
Sn 0.046 0.911 0.546
Sn 0.065 0.103 0.399
Sn 0.548 0.172 0.302
Sn 0.565 0.354 0.151
Sn 0.050 0.422 0.054
Sn 0.069 0.609 0.907
Sn 0.552 0.674 0.807
S 0.340 0.772 0.257
S 0.800 0.449 0.472
S 0.292 0.205 0.716
S 0.793 0.959 0.962
O 0.566 0.020 0.925
O 0.785 0.989 0.605
O 0.777 0.759 0.558
O 0.373 0.239 0.832
O 0.358 0.680 0.659
O 0.037 0.028 0.926
O 0.277 0.914 0.689
O 0.305 0.821 0.498
O 0.792 0.823 0.776
O 0.064 0.266 0.683
O 0.296 0.248 0.368
O 0.275 0.021 0.309
O 0.865 0.993 0.078
O 0.860 0.928 0.400
O 0.533 0.274 0.678
O 0.769 0.159 0.446
O 0.806 0.083 0.256
O 0.297 0.063 0.523
O 0.576 0.509 0.434
O 0.795 0.498 0.118
O 0.777 0.268 0.062
O 0.325 0.660 0.300
O 0.360 0.182 0.153
O 0.046 0.518 0.438
O 0.273 0.414 0.196
O 0.307 0.332 0.007
O 0.788 0.324 0.280
O 0.069 0.768 0.188
O 0.299 0.752 0.870
O 0.281 0.521 0.818
O 0.867 0.483 0.589
O 0.862 0.434 0.906
O 0.540 0.779 0.187
O 0.779 0.672 0.952
O 0.810 0.583 0.763
O 0.286 0.577 0.036
Mn has 4 to 6 S/O at 2.03–2.61 Å (uncounted ones from 2.52); Sn has 6 O at 2.01–2.15 Å; S–O contacts of 1.50–1.56 Å.
By those neighbours, the Mn polyhedra share corners and edges with one another and form sheets; the Sn polyhedra share edges with one another and form sheets. All the bonds between cations and anions together form isolated groups and a three-dimensional network.
Volume 13.51 Å³/atom. Energy +15.7 meV/atom above DFT's lowest, where the learned potential had +11.9 above its own lowest of these.
On the final k-mesh, 5×2×2, the largest force is 0.033 eV/Å.
The gap is 1.44 eV, and the smallest direct one 1.57 eV.
The valence top lies at k = (0.400, 0.500, 0.500) in the calculated cell's axes in the up spin, and is 57% Mn d and 35% O p. Its inverse masses along x, y and z are 0.45, 0.03 and 0.10 per electron mass.
The conduction bottom lies at k = (0.000, 0.000, 0.000) in the calculated cell's axes in the up spin, and is 27% O s, 27% O p, 25% Sn s, 9% Mn s and 4% S p. Its inverse masses along x, y and z are 2.79, 1.25 and 1.30 per electron mass.
The net moment's size is 60.00 μB for the 60 atoms, with O 0.04 to 0.07 and Mn 4.34 to 4.44 in the atoms' spheres.
The relaxation and the bands in r²SCAN+rVV10 took 15054 s on 16 CPU cores (AMD EPYC).

S7, an ordered state, has 45 atoms in the cell that was calculated.
Its relaxation, from the learned potential's structure, with the volume in Å³/atom, the pressure in GPa, the largest force in eV/Å and the energy in meV/atom above the last step's:
13.411 +1.27 0.413 +1.76
13.433 -0.01 0.048 +0.06
13.436 0.00 0.048 +0.06
13.430 -0.02 0.013 0.00
Relaxed:
P1; a 5.312, b 5.391, c 24.303, α 93.6, β 91.2, γ 119.4
Mn 0.889 0.769 0.995
Mn 0.372 0.669 0.800
Mn 0.188 0.396 0.921
Mn 0.339 0.602 0.660
Mn 0.641 0.245 0.465
Mn 0.615 0.189 0.599
Mn 0.611 0.180 0.323
Mn 0.912 0.826 0.128
Mn 0.884 0.764 0.261
Sn 0.693 0.305 0.723
Sn 0.020 0.960 0.711
Sn 0.962 0.881 0.385
Sn 0.290 0.537 0.374
Sn 0.232 0.459 0.047
Sn 0.562 0.119 0.036
S 0.860 0.734 0.892
S 0.254 0.484 0.526
S 0.525 0.062 0.189
O 0.496 0.751 0.991
O 0.895 0.390 0.990
O 0.255 0.159 0.990
O 0.361 0.987 0.759
O 0.701 0.662 0.756
O 0.044 0.310 0.757
O 0.546 0.539 0.868
O 0.048 0.618 0.867
O 0.949 0.019 0.870
O 0.951 0.591 0.665
O 0.353 0.232 0.663
O 0.708 0.998 0.666
O 0.631 0.562 0.421
O 0.963 0.234 0.417
O 0.311 0.885 0.421
O 0.928 0.291 0.537
O 0.395 0.293 0.534
O 0.375 0.706 0.576
O 0.223 0.168 0.328
O 0.622 0.807 0.326
O 0.981 0.577 0.329
O 0.902 0.136 0.083
O 0.229 0.815 0.079
O 0.583 0.469 0.083
O 0.199 0.870 0.200
O 0.665 0.871 0.197
O 0.646 0.284 0.239
Mn has 4 to 6 S/O at 2.03–2.51 Å (uncounted ones from 2.61); Sn has 6 O at 2.01–2.15 Å; S–O contacts of 1.50–1.56 Å.
By those neighbours, the Mn polyhedra share corners and edges with one another and form sheets; the Sn polyhedra share edges with one another and form sheets. All the bonds between cations and anions together form isolated groups and a three-dimensional network.

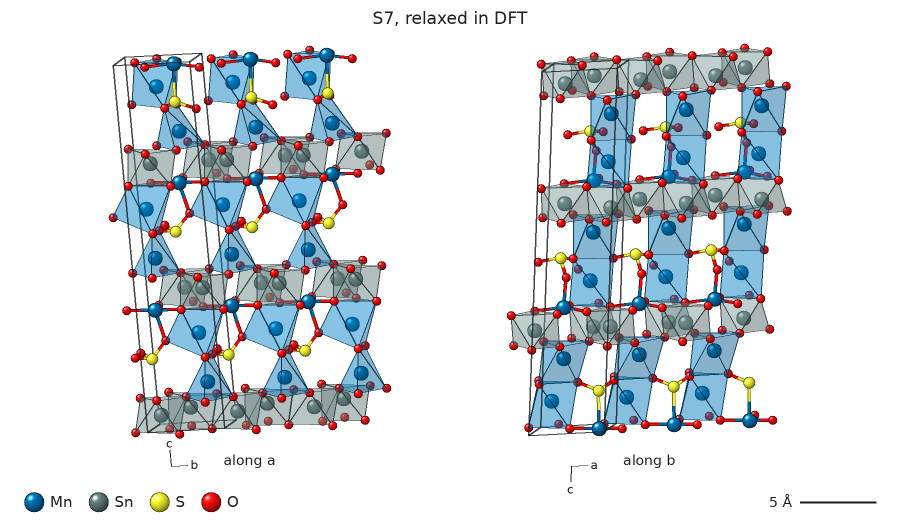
S7, relaxed in DFT, seen along a (left) and along b (right), with its conventional cell outlined. Polyhedra are drawn round Mn and Sn where four to nine neighbours enclose it.

Volume 13.43 Å³/atom. Energy +14.6 meV/atom above DFT's lowest, where the learned potential had +11.9 above its own lowest of these.
On the final k-mesh, 5×5×1, the largest force is 0.018 eV/Å.
The gap is 0.93 eV, and the smallest direct one 1.14 eV.
The valence top lies at k = (0.400, 0.200, 0.000) in the calculated cell's axes in the up spin, and is 61% Mn d and 31% O p. Its inverse masses along x, y and z are 0.32, 0.01 and 0.00 per electron mass.
The conduction bottom lies at k = (0.000, 0.000, 0.000) in the calculated cell's axes in the up spin, and is 28% Sn s, 28% O s, 25% O p and 9% Mn s. Its inverse masses along x, y and z are 2.91, 2.71 and 0.00 per electron mass.
The net moment's size is 45.00 μB for the 45 atoms, with O 0.05 to 0.07 and Mn 4.32 to 4.44 in the atoms' spheres.
The relaxation and the bands in r²SCAN+rVV10 took 11326 s on 16 CPU cores (AMD EPYC).
The density of states per eV and atom, smeared by 0.1 eV, against the energy in eV from the valence top. An orbital's share counts only what lies in the atoms' spheres. Energies with no states are left out. Columns: total, O p, Mn d, up, down.
-8.0: 0.38 0.16 0.01 0.13 0.25
-7.8: 0.24 0.10 0.00 0.11 0.13
-7.6: 0.17 0.07 0.00 0.06 0.10
-7.4: 0.13 0.06 0.00 0.07 0.06
-7.2: 0.14 0.07 0.01 0.11 0.04
-7.0: 0.21 0.10 0.01 0.13 0.08
-6.8: 0.28 0.14 0.01 0.15 0.12
-6.6: 0.32 0.16 0.01 0.19 0.12
-6.4: 0.36 0.19 0.01 0.20 0.17
-6.2: 0.42 0.22 0.02 0.22 0.20
-6.0: 0.44 0.23 0.02 0.26 0.18
-5.8: 0.53 0.29 0.03 0.31 0.22
-5.6: 0.62 0.35 0.04 0.38 0.24
-5.4: 0.70 0.39 0.05 0.38 0.32
-5.2: 0.75 0.43 0.06 0.41 0.34
-5.0: 0.77 0.44 0.07 0.45 0.32
-4.8: 0.79 0.46 0.07 0.45 0.34
-4.6: 0.81 0.48 0.08 0.45 0.37
-4.4: 0.83 0.49 0.08 0.42 0.41
-4.2: 0.78 0.47 0.09 0.41 0.37
-4.0: 0.79 0.47 0.09 0.41 0.38
-3.8: 0.74 0.45 0.08 0.37 0.37
-3.6: 0.82 0.51 0.08 0.38 0.44
-3.4: 0.83 0.52 0.08 0.36 0.46
-3.2: 0.80 0.50 0.09 0.34 0.47
-3.0: 0.64 0.40 0.08 0.24 0.40
-2.8: 0.67 0.35 0.17 0.35 0.32
-2.6: 0.54 0.21 0.21 0.34 0.21
-2.4: 0.80 0.21 0.43 0.57 0.22
-2.2: 0.61 0.14 0.38 0.53 0.08
-2.0: 0.58 0.15 0.31 0.44 0.14
-1.8: 0.42 0.07 0.28 0.39 0.03
-1.6: 0.42 0.07 0.29 0.42 0.00
-1.4: 0.48 0.10 0.32 0.48 0.00
-1.2: 0.42 0.09 0.27 0.42 0.00
-1.0: 0.42 0.10 0.26 0.42 0.00
-0.8: 0.36 0.09 0.21 0.36 0.00
-0.6: 0.27 0.07 0.16 0.27 0.00
-0.4: 0.13 0.03 0.07 0.13 0.00
-0.2: 0.09 0.03 0.05 0.09 0.00
0.0: 0.05 0.01 0.03 0.05 0.00
1.2: 0.01 0.00 0.00 0.00 0.00
1.4: 0.01 0.00 0.00 0.00 0.00
1.6: 0.03 0.01 0.00 0.02 0.01
1.8: 0.05 0.01 0.00 0.02 0.03
2.0: 0.03 0.01 0.00 0.01 0.03
2.2: 0.07 0.01 0.03 0.01 0.06
2.4: 0.23 0.02 0.10 0.03 0.19
2.6: 0.24 0.02 0.13 0.03 0.22
2.8: 0.39 0.03 0.24 0.03 0.36
3.0: 0.47 0.03 0.31 0.03 0.45
3.2: 0.62 0.04 0.41 0.05 0.57
3.4: 0.65 0.05 0.43 0.05 0.60
3.6: 0.72 0.06 0.45 0.10 0.62
3.8: 0.78 0.06 0.50 0.10 0.68
4.0: 0.64 0.07 0.38 0.12 0.52
4.2: 0.57 0.06 0.31 0.13 0.44
4.4: 0.48 0.07 0.22 0.15 0.33
4.6: 0.40 0.07 0.13 0.14 0.26
4.8: 0.38 0.08 0.10 0.15 0.23
5.0: 0.34 0.07 0.06 0.17 0.17
5.2: 0.35 0.07 0.05 0.15 0.19
5.4: 0.35 0.07 0.03 0.19 0.16
5.6: 0.28 0.05 0.03 0.16 0.12
5.8: 0.30 0.05 0.03 0.17 0.13
6.0: 0.29 0.05 0.03 0.15 0.14
6.2: 0.33 0.05 0.02 0.18 0.15
6.4: 0.33 0.05 0.02 0.18 0.15
6.6: 0.29 0.05 0.02 0.14 0.14
6.8: 0.29 0.05 0.02 0.14 0.15
7.0: 0.31 0.05 0.02 0.15 0.16
7.2: 0.33 0.06 0.02 0.16 0.17
7.4: 0.32 0.05 0.02 0.13 0.19
7.6: 0.30 0.05 0.02 0.13 0.17
7.8: 0.30 0.05 0.01 0.14 0.16

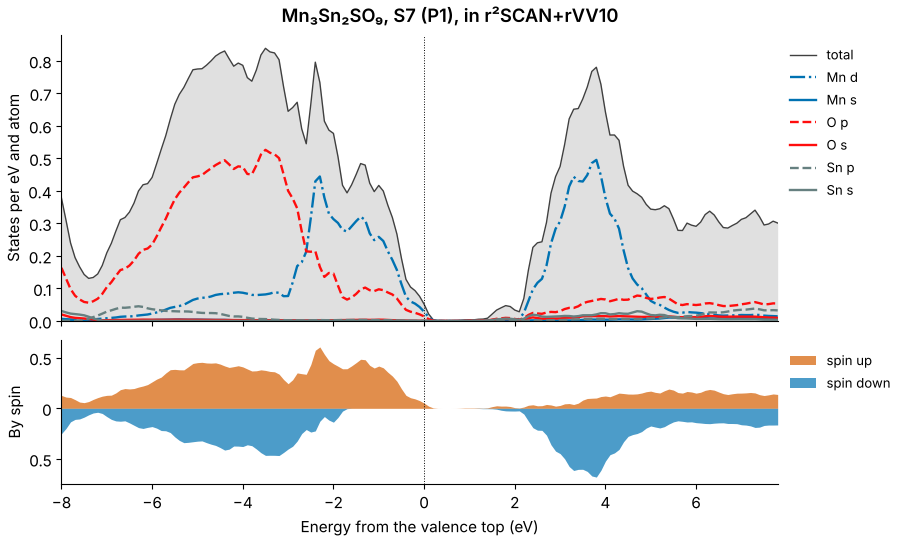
Density of states of S7, smeared by 0.1 eV. The gap on the k-mesh is 0.93 eV. The valence top has most weight on Mn d, and the conduction bottom on Sn s. No bands along a path were calculated for this cell of 45 atoms.

S8, an ordered state, has 45 atoms in the cell that was calculated.
Its relaxation, from the learned potential's structure, with the volume in Å³/atom, the pressure in GPa, the largest force in eV/Å and the energy in meV/atom above the last step's:
13.275 +1.28 0.385 +1.66
13.300 +0.01 0.034 0.00
Relaxed:
P1; a 5.313, b 5.370, c 24.272, α 83.7, β 89.0, γ 60.5
Mn 0.484 0.109 0.085
Mn 0.521 0.006 0.229
Mn 0.215 0.584 0.290
Mn 0.198 0.620 0.425
Mn 0.246 0.527 0.569
Mn 0.939 0.100 0.630
Mn 0.920 0.139 0.766
Mn 0.970 0.048 0.916
Mn 0.667 0.688 0.967
Sn 0.842 0.374 0.177
Sn 0.170 0.722 0.165
Sn 0.562 0.897 0.515
Sn 0.891 0.241 0.505
Sn 0.282 0.419 0.855
Sn 0.610 0.762 0.844
S 0.203 0.759 0.037
S 0.566 0.870 0.363
S 0.289 0.388 0.702
O 0.457 0.472 0.023
O 0.155 0.401 0.130
O 0.908 0.640 0.224
O 0.458 0.102 0.312
O 0.496 0.404 0.221
O 0.946 0.836 0.996
O 0.822 0.086 0.130
O 0.145 0.996 0.223
O 0.516 0.739 0.131
O 0.895 0.681 0.354
O 0.871 0.931 0.468
O 0.630 0.158 0.564
O 0.184 0.620 0.652
O 0.219 0.927 0.561
O 0.430 0.679 0.351
O 0.537 0.600 0.471
O 0.869 0.520 0.562
O 0.230 0.251 0.468
O 0.619 0.197 0.695
O 0.593 0.451 0.807
O 0.347 0.690 0.901
O 0.305 0.976 0.014
O 0.941 0.444 0.904
O 0.152 0.198 0.691
O 0.259 0.126 0.811
O 0.596 0.042 0.901
O 0.950 0.766 0.808
Mn has 4 to 7 S/O at 2.03–2.87 Å (uncounted ones from 2.87); Sn has 6 O at 2.00–2.18 Å; S–O contacts of 1.54–1.56 Å.
By those neighbours, the Mn polyhedra share corners and edges with one another and form sheets; the Sn polyhedra share edges with one another and form sheets. All the bonds between cations and anions together form isolated groups and a three-dimensional network.

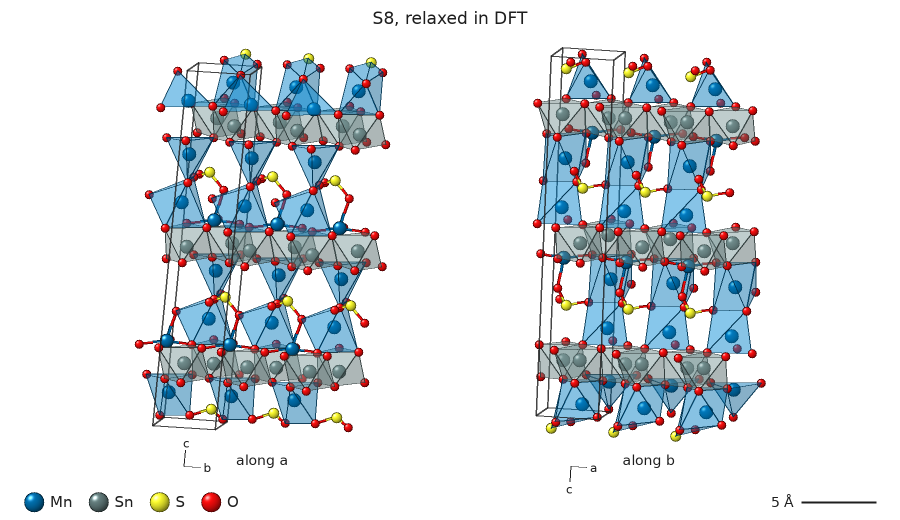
S8, relaxed in DFT, seen along a (left) and along b (right), with its conventional cell outlined. Polyhedra are drawn round Mn and Sn where four to nine neighbours enclose it.

Volume 13.30 Å³/atom. Energy +15.4 meV/atom above DFT's lowest, where the learned potential had +12.0 above its own lowest of these.
On the final k-mesh, 5×5×1, the largest force is 0.033 eV/Å.
The gap is 1.53 eV, and the smallest direct one 1.56 eV.
The valence top lies at k = (0.400, 0.000, 0.000) in the calculated cell's axes in the up spin, and is 60% Mn d and 35% O p. Its inverse masses along x, y and z are 0.31, 0.15 and 0.02 per electron mass.
The conduction bottom lies at k = (0.000, 0.000, 0.000) in the calculated cell's axes in the up spin, and is 28% O p, 27% O s, 26% Sn s, 10% Mn s and 3% Mn d. Its inverse masses along x, y and z are 2.74, 2.62 and -0.01 per electron mass.
The net moment's size is 45.00 μB for the 45 atoms, with O 0.04 to 0.08, Mn 4.36 to 4.44 and Sn 0.03 to 0.05 in the atoms' spheres.
The relaxation and the bands in r²SCAN+rVV10 took 10901 s on 16 CPU cores (Intel(R) Xeon(R) Processor).
The density of states per eV and atom, smeared by 0.1 eV, against the energy in eV from the valence top. An orbital's share counts only what lies in the atoms' spheres. Energies with no states are left out. Columns: total, O p, Mn d, Sn p, up, down.
-8.0: 0.46 0.21 0.01 0.00 0.23 0.24
-7.8: 0.42 0.18 0.01 0.00 0.21 0.21
-7.6: 0.39 0.16 0.01 0.00 0.19 0.21
-7.4: 0.25 0.10 0.00 0.00 0.06 0.19
-7.2: 0.09 0.03 0.00 0.00 0.01 0.08
-7.0: 0.04 0.02 0.00 0.00 0.03 0.01
-6.8: 0.13 0.06 0.01 0.02 0.12 0.00
-6.6: 0.24 0.12 0.01 0.03 0.19 0.06
-6.4: 0.35 0.18 0.01 0.05 0.19 0.16
-6.2: 0.41 0.21 0.02 0.05 0.21 0.20
-6.0: 0.40 0.21 0.02 0.04 0.23 0.17
-5.8: 0.43 0.23 0.02 0.04 0.21 0.21
-5.6: 0.48 0.26 0.02 0.03 0.27 0.21
-5.4: 0.58 0.32 0.04 0.03 0.37 0.22
-5.2: 0.62 0.35 0.04 0.03 0.37 0.25
-5.0: 0.70 0.40 0.05 0.03 0.38 0.32
-4.8: 0.75 0.43 0.06 0.03 0.40 0.34
-4.6: 0.79 0.45 0.07 0.03 0.47 0.32
-4.4: 0.74 0.43 0.07 0.02 0.44 0.30
-4.2: 0.84 0.49 0.09 0.02 0.45 0.39
-4.0: 0.85 0.51 0.09 0.02 0.42 0.44
-3.8: 0.71 0.42 0.08 0.01 0.36 0.34
-3.6: 0.74 0.45 0.08 0.01 0.37 0.37
-3.4: 0.79 0.48 0.09 0.01 0.39 0.40
-3.2: 0.77 0.48 0.08 0.00 0.35 0.43
-3.0: 0.84 0.53 0.09 0.00 0.38 0.46
-2.8: 0.81 0.51 0.09 0.00 0.37 0.44
-2.6: 0.83 0.48 0.14 0.00 0.33 0.49
-2.4: 0.77 0.38 0.22 0.00 0.36 0.41
-2.2: 0.47 0.11 0.29 0.00 0.42 0.06
-2.0: 0.49 0.09 0.33 0.00 0.46 0.03
-1.8: 0.72 0.17 0.39 0.00 0.52 0.20
-1.6: 0.66 0.14 0.41 0.00 0.57 0.10
-1.4: 0.45 0.09 0.30 0.00 0.45 0.00
-1.2: 0.40 0.09 0.26 0.00 0.40 0.00
-1.0: 0.38 0.08 0.24 0.00 0.38 0.00
-0.8: 0.51 0.12 0.32 0.00 0.51 0.00
-0.6: 0.42 0.11 0.25 0.00 0.42 0.00
-0.4: 0.23 0.06 0.14 0.00 0.23 0.00
-0.2: 0.22 0.06 0.13 0.00 0.22 0.00
0.0: 0.12 0.03 0.07 0.00 0.12 0.00
0.2: 0.01 0.00 0.00 0.00 0.01 0.00
1.6: 0.01 0.00 0.00 0.00 0.01 0.00
1.8: 0.01 0.00 0.00 0.00 0.01 0.00
2.0: 0.01 0.00 0.00 0.00 0.01 0.01
2.2: 0.05 0.01 0.00 0.00 0.03 0.02
2.4: 0.08 0.01 0.01 0.00 0.04 0.04
2.6: 0.09 0.01 0.04 0.00 0.00 0.08
2.8: 0.22 0.01 0.13 0.00 0.01 0.22
3.0: 0.39 0.03 0.23 0.00 0.03 0.37
3.2: 0.38 0.03 0.22 0.00 0.05 0.33
3.4: 0.50 0.03 0.32 0.00 0.04 0.46
3.6: 0.63 0.04 0.42 0.00 0.05 0.59
3.8: 0.84 0.05 0.58 0.01 0.06 0.78
4.0: 0.80 0.06 0.52 0.01 0.09 0.71
4.2: 0.76 0.07 0.46 0.01 0.13 0.63
4.4: 0.68 0.08 0.36 0.01 0.18 0.50
4.6: 0.48 0.08 0.20 0.01 0.17 0.31
4.8: 0.38 0.07 0.13 0.01 0.15 0.22
5.0: 0.29 0.05 0.09 0.00 0.10 0.19
5.2: 0.39 0.08 0.08 0.01 0.15 0.24
5.4: 0.44 0.10 0.07 0.01 0.18 0.26
5.6: 0.30 0.06 0.03 0.01 0.17 0.13
5.8: 0.28 0.05 0.03 0.01 0.14 0.14
6.0: 0.31 0.06 0.03 0.01 0.16 0.15
6.2: 0.30 0.05 0.02 0.02 0.16 0.14
6.4: 0.29 0.05 0.02 0.02 0.19 0.11
6.6: 0.27 0.04 0.01 0.02 0.17 0.10
6.8: 0.31 0.05 0.01 0.03 0.17 0.13
7.0: 0.28 0.04 0.01 0.03 0.14 0.13
7.2: 0.31 0.05 0.02 0.03 0.13 0.17
7.4: 0.32 0.05 0.02 0.03 0.14 0.19
7.6: 0.31 0.05 0.02 0.03 0.15 0.16
7.8: 0.32 0.06 0.02 0.03 0.15 0.18
8.0: 0.28 0.05 0.02 0.03 0.11 0.17

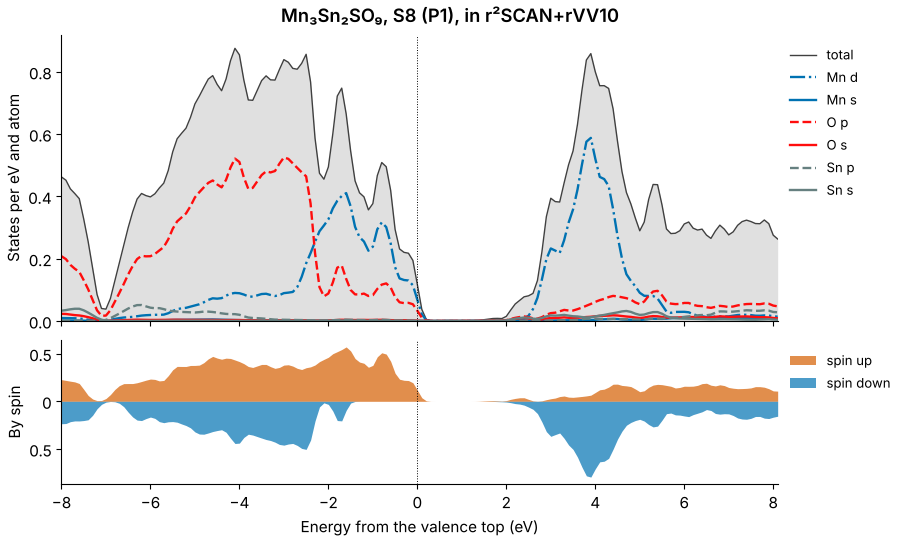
Density of states of S8, smeared by 0.1 eV. The gap on the k-mesh is 1.53 eV. The valence top has most weight on Mn d, and the conduction bottom on O p. No bands along a path were calculated for this cell of 45 atoms.

S9, an ordered state, has 45 atoms in the cell that was calculated.
Its relaxation, from the learned potential's structure, with the volume in Å³/atom, the pressure in GPa, the largest force in eV/Å and the energy in meV/atom above the last step's:
13.419 +1.27 0.411 +1.78
13.439 -0.02 0.050 +0.02
13.443 -0.01 0.029 0.00
Relaxed:
P1; a 5.342, b 5.371, c 24.300, α 89.8, β 87.0, γ 60.4
Mn 0.447 0.328 0.089
Mn 0.410 0.328 0.229
Mn 0.073 0.956 0.289
Mn 0.985 0.083 0.423
Mn 0.953 0.098 0.565
Mn 0.616 0.728 0.625
Mn 0.509 0.846 0.759
Mn 0.454 0.864 0.892
Mn 0.763 0.216 0.964
Sn 0.758 0.661 0.177
Sn 0.093 0.997 0.165
Sn 0.300 0.426 0.513
Sn 0.635 0.762 0.503
Sn 0.809 0.189 0.838
Sn 0.138 0.525 0.850
S 0.405 0.881 0.995
S 0.387 0.288 0.362
S 0.927 0.058 0.698
O 0.555 0.586 0.021
O 0.093 0.657 0.130
O 0.800 0.959 0.225
O 0.306 0.483 0.312
O 0.389 0.721 0.222
O 0.097 0.029 0.018
O 0.763 0.335 0.132
O 0.036 0.316 0.224
O 0.451 0.991 0.133
O 0.720 0.094 0.354
O 0.638 0.421 0.467
O 0.340 0.725 0.562
O 0.833 0.259 0.649
O 0.933 0.490 0.559
O 0.260 0.086 0.351
O 0.297 0.098 0.470
O 0.582 0.081 0.560
O 0.992 0.748 0.467
O 0.260 0.872 0.688
O 0.472 0.192 0.803
O 0.825 0.526 0.803
O 0.537 0.058 0.016
O 0.477 0.471 0.896
O 0.804 0.855 0.688
O 0.174 0.840 0.807
O 0.826 0.882 0.895
O 0.065 0.240 0.896
Mn has 4 to 6 S/O at 2.04–2.52 Å; Sn has 6 O at 2.01–2.16 Å; S–O contacts of 1.50–1.57 Å.
By those neighbours, the Mn polyhedra share corners and edges with one another and form sheets; the Sn polyhedra share edges with one another and form sheets. All the bonds between cations and anions together form isolated groups and a three-dimensional network.

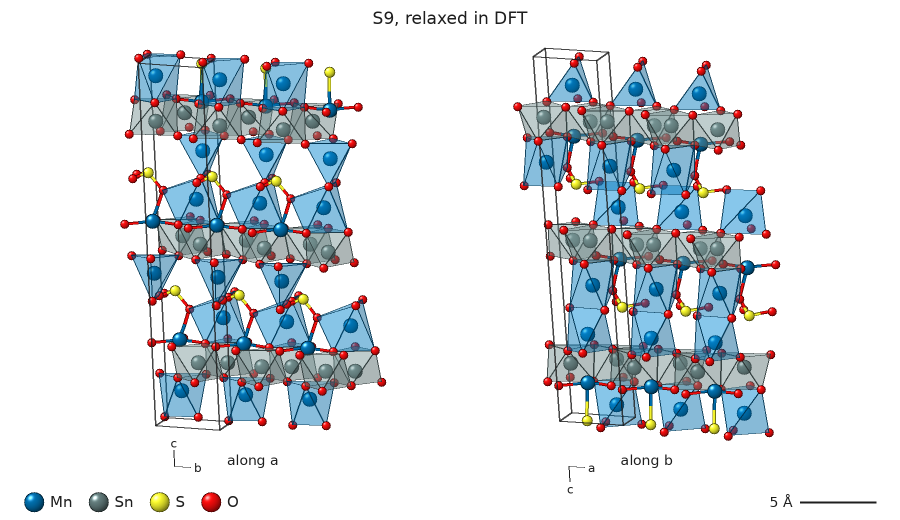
S9, relaxed in DFT, seen along a (left) and along b (right), with its conventional cell outlined. Polyhedra are drawn round Mn and Sn where four to nine neighbours enclose it.

Volume 13.44 Å³/atom. Energy +14.7 meV/atom above DFT's lowest, where the learned potential had +12.1 above its own lowest of these.
On the final k-mesh, 5×5×1, the largest force is 0.030 eV/Å.
The gap is 1.06 eV, and the smallest direct one 1.29 eV.
The valence top lies at k = (-0.400, 0.400, 0.000) in the calculated cell's axes in the up spin, and is 60% Mn d and 32% O p. Its inverse masses along x, y and z are 0.15, 0.20 and 0.00 per electron mass.
The conduction bottom lies at k = (0.000, 0.000, 0.000) in the calculated cell's axes in the up spin, and is 28% Sn s, 27% O s, 25% O p, 9% Mn s and 3% S p. Its inverse masses along x, y and z are 2.90, 2.72 and 0.00 per electron mass.
The net moment's size is 45.00 μB for the 45 atoms, with O 0.04 to 0.07 and Mn 4.32 to 4.44 in the atoms' spheres.
The relaxation and the bands in r²SCAN+rVV10 took 9491 s on 16 CPU cores (AMD EPYC).
The density of states per eV and atom, smeared by 0.1 eV, against the energy in eV from the valence top. An orbital's share counts only what lies in the atoms' spheres. Energies with no states are left out. Columns: total, O p, Mn d, up, down.
-8.0: 0.40 0.17 0.01 0.15 0.24
-7.8: 0.28 0.12 0.01 0.12 0.16
-7.6: 0.19 0.07 0.00 0.07 0.12
-7.4: 0.13 0.05 0.00 0.05 0.07
-7.2: 0.15 0.07 0.01 0.11 0.03
-7.0: 0.19 0.09 0.01 0.12 0.06
-6.8: 0.28 0.14 0.01 0.14 0.14
-6.6: 0.31 0.16 0.01 0.19 0.12
-6.4: 0.35 0.18 0.01 0.19 0.16
-6.2: 0.42 0.22 0.02 0.22 0.20
-6.0: 0.43 0.23 0.02 0.25 0.18
-5.8: 0.50 0.27 0.03 0.27 0.23
-5.6: 0.59 0.33 0.04 0.37 0.22
-5.4: 0.66 0.37 0.04 0.39 0.28
-5.2: 0.73 0.42 0.05 0.39 0.34
-5.0: 0.79 0.45 0.07 0.45 0.33
-4.8: 0.79 0.46 0.07 0.46 0.33
-4.6: 0.84 0.49 0.08 0.46 0.38
-4.4: 0.81 0.48 0.08 0.42 0.39
-4.2: 0.79 0.47 0.09 0.40 0.39
-4.0: 0.82 0.49 0.09 0.43 0.39
-3.8: 0.69 0.42 0.08 0.35 0.34
-3.6: 0.79 0.50 0.08 0.36 0.43
-3.4: 0.85 0.53 0.09 0.39 0.47
-3.2: 0.83 0.52 0.09 0.36 0.46
-3.0: 0.66 0.42 0.07 0.24 0.42
-2.8: 0.65 0.35 0.15 0.32 0.33
-2.6: 0.58 0.26 0.19 0.32 0.26
-2.4: 0.77 0.23 0.39 0.53 0.24
-2.2: 0.61 0.12 0.40 0.55 0.06
-2.0: 0.61 0.16 0.33 0.47 0.13
-1.8: 0.47 0.09 0.30 0.42 0.05
-1.6: 0.38 0.06 0.26 0.38 0.00
-1.4: 0.50 0.10 0.34 0.50 0.00
-1.2: 0.46 0.10 0.29 0.46 0.00
-1.0: 0.36 0.08 0.22 0.36 0.00
-0.8: 0.37 0.09 0.23 0.37 0.00
-0.6: 0.33 0.09 0.20 0.33 0.00
-0.4: 0.15 0.04 0.09 0.15 0.00
-0.2: 0.10 0.03 0.05 0.10 0.00
0.0: 0.05 0.01 0.03 0.05 0.00
1.2: 0.01 0.00 0.00 0.00 0.00
1.4: 0.01 0.00 0.00 0.00 0.00
1.6: 0.02 0.00 0.00 0.02 0.00
1.8: 0.06 0.01 0.00 0.04 0.02
2.0: 0.04 0.01 0.00 0.01 0.03
2.2: 0.04 0.00 0.02 0.01 0.03
2.4: 0.21 0.02 0.09 0.03 0.19
2.6: 0.25 0.02 0.13 0.03 0.22
2.8: 0.35 0.03 0.20 0.03 0.32
3.0: 0.47 0.03 0.29 0.03 0.44
3.2: 0.54 0.03 0.36 0.04 0.50
3.4: 0.67 0.05 0.45 0.05 0.61
3.6: 0.72 0.06 0.45 0.09 0.63
3.8: 0.80 0.07 0.51 0.11 0.69
4.0: 0.67 0.07 0.39 0.13 0.54
4.2: 0.55 0.06 0.30 0.13 0.42
4.4: 0.55 0.07 0.28 0.14 0.41
4.6: 0.41 0.07 0.15 0.14 0.26
4.8: 0.37 0.07 0.11 0.14 0.24
5.0: 0.34 0.07 0.07 0.15 0.19
5.2: 0.33 0.07 0.05 0.16 0.17
5.4: 0.36 0.07 0.04 0.19 0.17
5.6: 0.29 0.05 0.02 0.17 0.12
5.8: 0.29 0.05 0.03 0.16 0.13
6.0: 0.28 0.05 0.02 0.15 0.13
6.2: 0.33 0.05 0.02 0.17 0.15
6.4: 0.31 0.05 0.02 0.17 0.14
6.6: 0.30 0.05 0.02 0.16 0.14
6.8: 0.31 0.05 0.02 0.15 0.16
7.0: 0.30 0.05 0.02 0.14 0.16
7.2: 0.32 0.05 0.02 0.15 0.17
7.4: 0.34 0.06 0.02 0.14 0.20
7.6: 0.29 0.05 0.01 0.14 0.15
7.8: 0.30 0.05 0.01 0.13 0.17

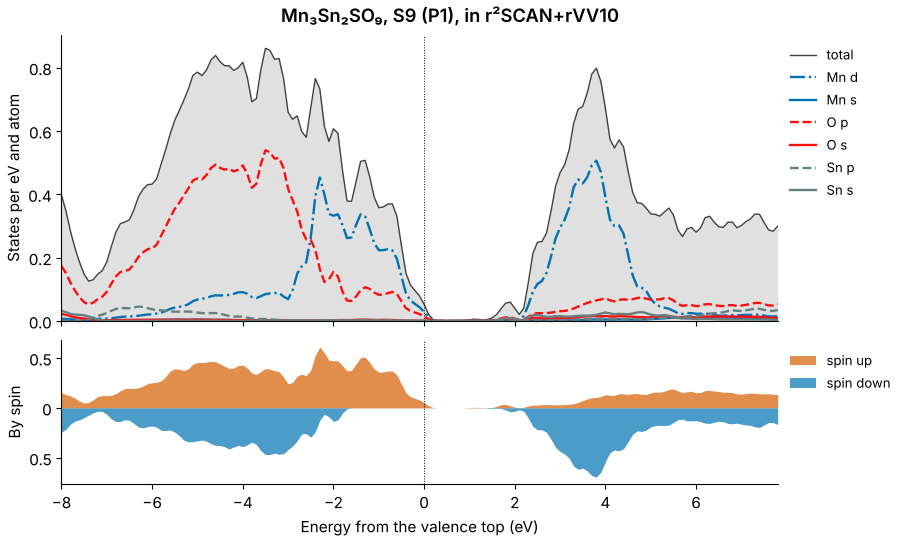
Density of states of S9, smeared by 0.1 eV. The gap on the k-mesh is 1.06 eV. The valence top has most weight on Mn d, and the conduction bottom on Sn s. No bands along a path were calculated for this cell of 45 atoms.
